# The electronic structure of Ho2Re3H18, state by state

The nominal charges in Ho2Re3H18 are Ho +3, Re +4 and H -1. A search with a learned interatomic potential found its low states, of which a few were chosen to stand for the rest. The states were relaxed in DFT (VASP 6.6.1, r²SCAN+rVV10, PAW, a cutoff of 600 eV, no spin-orbit coupling and no U), keeping their symmetry. They were picked by the potential's energies, as the lowest states of the close polymorphs and of some unlike ones, so some low states are left out. The relaxations used a coarser k-mesh than the final energies and bands. Spins started parallel, so other magnetic orders weren't tried here. The 4f electrons of Ho were held in the core. A structure is given by its space group, its conventional cell in Å and degrees, and one atom of each site, with its Wyckoff position and fractional coordinates. Wave vectors and meshes refer to the primitive cell that was calculated, which isn't always the one printed. An atom's neighbours are those within 1.2 times the distance of its nearest, with each distance scaled by the two atoms' covalent radii, and any within the sum of those radii.

S1, an ordered state, has 46 atoms in the cell that was calculated.
Its relaxation, from the learned potential's structure, with the volume in Å³/atom, the pressure in GPa, the largest force in eV/Å and the energy in meV/atom above the last step's:
7.816 -0.14 0.011 0.00
7.667 +1.21 0.041 +0.73
7.818 -0.11 0.009 0.00
Relaxed:
C2/c; a 10.302, b 7.412, c 9.580, α 90.0, β 100.5, γ 90.0
Ho 8f 0.335 0.742 0.321
Re 4e 0.500 0.106 0.250
Re 8f 0.087 0.978 0.384
H 8f 0.920 0.042 0.939
H 8f 0.552 0.300 0.866
H 8f 0.189 0.036 0.766
H 8f 0.209 0.121 0.443
H 8f 0.368 0.012 0.670
H 8f 0.563 0.233 0.409
H 8f 0.367 0.182 0.313
H 8f 0.474 0.986 0.391
H 8f 0.222 0.880 0.482
Ho has 12 H at 2.22–2.64 Å; Re has 7 or 8 H at 1.66–1.90 Å; Re–Re contacts of 2.86 Å.
By those neighbours, the Ho polyhedra share corners and edges with one another and form a three-dimensional network; the Re polyhedra share corners and edges with one another and form chains. All the bonds between cations and anions together form a three-dimensional network.

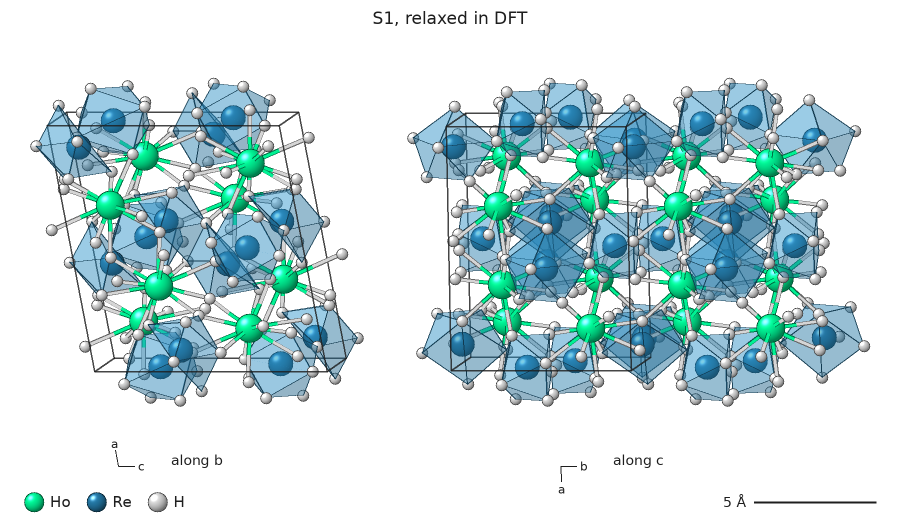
S1, relaxed in DFT, seen along b (left) and along c (right), with its conventional cell outlined. Polyhedra are drawn round Re.

Volume 7.82 Å³/atom. Energy 0.0 meV/atom above DFT's lowest, where the learned potential had 0.0 above its own lowest of these.
On the final k-mesh, 6×6×4, the largest force is 0.046 eV/Å.
It is a metal, with 0.061 states per eV and atom at the Fermi level, whose weight in the atoms' spheres is 79% Re d, 9% Ho d and 5% H s.
The relaxation and the bands in r²SCAN+rVV10 took 31.09 CPU core-hours.
The bands nearest the Fermi level, in eV from it:
Γ: -2.56 -2.12 -1.75 -1.66 -1.55 -0.88 -0.74 -0.55 0.49 1.48 1.55 1.69 1.81 1.88 2.04 2.16
C: -2.52 -2.30 -1.92 -1.72 -1.19 -1.15 -0.68 -0.49 0.63 1.66 1.69 1.69 2.01 2.12 2.36 2.51
C_2: -2.52 -2.30 -1.92 -1.72 -1.19 -1.15 -0.68 -0.49 0.63 1.66 1.69 1.69 2.01 2.12 2.36 2.51
Y_2: -2.43 -2.40 -2.01 -1.59 -1.15 -1.06 -0.58 -0.50 0.68 1.58 1.59 1.68 2.19 2.23 2.38 2.45
M_2: -2.53 -2.35 -2.35 -1.40 -1.40 -0.65 -0.65 0.04 0.04 1.57 1.57 2.08 2.08 2.22 2.22 2.57
D: -2.48 -2.33 -2.33 -1.46 -1.46 -0.76 -0.76 0.01 0.01 1.55 1.55 2.05 2.05 2.13 2.13 2.57
D_2: -2.48 -2.33 -2.33 -1.46 -1.46 -0.76 -0.76 0.01 0.01 1.55 1.55 2.05 2.05 2.13 2.13 2.57
A: -2.64 -1.89 -1.89 -1.45 -1.45 -0.85 -0.85 -0.01 -0.01 1.48 1.48 1.74 1.74 1.93 1.93 2.16
L_2: -2.50 -2.24 -2.17 -1.56 -1.42 -0.93 -0.77 -0.01 0.00 1.40 1.69 1.74 1.93 2.13 2.21 2.46
V_2: -2.39 -2.34 -1.84 -1.77 -1.33 -1.20 -0.83 -0.51 0.61 1.44 1.77 1.98 1.98 2.08 2.25 2.37
0.2 of the way from Γ to C: -2.53 -2.15 -1.80 -1.60 -1.55 -0.96 -0.73 -0.54 0.50 1.50 1.56 1.69 1.74 1.94 2.02 2.18
0.4 of the way from Γ to C: -2.48 -2.21 -1.86 -1.58 -1.50 -1.10 -0.78 -0.53 0.53 1.56 1.58 1.68 1.87 1.94 1.96 2.36
0.6 of the way from Γ to C: -2.43 -2.30 -1.88 -1.68 -1.39 -1.18 -0.84 -0.51 0.55 1.64 1.64 1.75 1.90 1.97 2.12 2.38
0.8 of the way from Γ to C: -2.48 -2.30 -1.83 -1.80 -1.28 -1.21 -0.79 -0.49 0.59 1.68 1.70 1.81 1.87 2.06 2.34 2.37
0.2 of the way from C_2 to Y_2: -2.51 -2.32 -1.95 -1.68 -1.18 -1.12 -0.65 -0.49 0.65 1.63 1.66 1.69 2.06 2.14 2.39 2.50
0.4 of the way from C_2 to Y_2: -2.49 -2.34 -1.97 -1.64 -1.16 -1.10 -0.62 -0.49 0.66 1.61 1.63 1.68 2.11 2.16 2.41 2.47
0.6 of the way from C_2 to Y_2: -2.47 -2.36 -1.99 -1.61 -1.15 -1.08 -0.60 -0.50 0.67 1.59 1.61 1.68 2.16 2.18 2.43 2.44
0.8 of the way from C_2 to Y_2: -2.44 -2.38 -2.00 -1.60 -1.15 -1.06 -0.59 -0.50 0.68 1.58 1.60 1.68 2.19 2.21 2.40 2.44
0.2 of the way from Y_2 to Γ: -2.44 -2.42 -1.98 -1.58 -1.24 -1.01 -0.60 -0.48 0.65 1.50 1.58 1.75 2.13 2.23 2.30 2.46
0.4 of the way from Y_2 to Γ: -2.48 -2.46 -1.91 -1.56 -1.38 -0.96 -0.64 -0.46 0.59 1.44 1.54 1.81 2.00 2.12 2.23 2.46
0.6 of the way from Y_2 to Γ: -2.53 -2.39 -1.82 -1.56 -1.52 -0.92 -0.69 -0.46 0.55 1.44 1.49 1.76 1.90 2.04 2.18 2.32
0.8 of the way from Y_2 to Γ: -2.55 -2.21 -1.77 -1.62 -1.56 -0.89 -0.72 -0.51 0.51 1.48 1.48 1.75 1.81 1.95 2.04 2.26
0.2 of the way from Γ to M_2: -2.56 -2.21 -1.73 -1.60 -1.56 -0.91 -0.72 -0.49 0.48 1.40 1.53 1.78 1.80 1.97 2.08 2.27
0.4 of the way from Γ to M_2: -2.56 -2.37 -1.77 -1.64 -1.35 -0.96 -0.68 -0.39 0.42 1.28 1.62 1.87 1.88 2.09 2.17 2.38
0.6 of the way from Γ to M_2: -2.52 -2.50 -1.97 -1.58 -1.17 -0.95 -0.62 -0.30 0.34 1.27 1.74 1.95 2.04 2.12 2.25 2.37
0.8 of the way from Γ to M_2: -2.54 -2.46 -2.18 -1.51 -1.26 -0.78 -0.60 -0.16 0.22 1.37 1.78 2.00 2.04 2.15 2.29 2.51
0.2 of the way from M_2 to D: -2.53 -2.35 -2.35 -1.41 -1.41 -0.65 -0.65 0.04 0.04 1.57 1.57 2.08 2.08 2.21 2.21 2.58
0.4 of the way from M_2 to D: -2.52 -2.35 -2.35 -1.42 -1.42 -0.67 -0.67 0.04 0.04 1.57 1.57 2.09 2.09 2.19 2.19 2.58
0.6 of the way from M_2 to D: -2.51 -2.34 -2.34 -1.43 -1.43 -0.69 -0.69 0.03 0.03 1.56 1.56 2.09 2.09 2.17 2.17 2.59
0.8 of the way from M_2 to D: -2.50 -2.33 -2.33 -1.45 -1.45 -0.73 -0.73 0.02 0.02 1.56 1.56 2.08 2.08 2.15 2.15 2.58
0.2 of the way from D_2 to A: -2.46 -2.28 -2.28 -1.49 -1.49 -0.83 -0.83 0.00 0.00 1.51 1.51 1.95 1.95 2.07 2.07 2.48
0.4 of the way from D_2 to A: -2.49 -2.19 -2.19 -1.48 -1.48 -0.87 -0.87 0.00 0.00 1.49 1.49 1.89 1.89 1.99 1.99 2.36
0.6 of the way from D_2 to A: -2.55 -2.06 -2.06 -1.46 -1.46 -0.87 -0.87 -0.01 -0.01 1.48 1.48 1.82 1.82 1.96 1.96 2.24
0.8 of the way from D_2 to A: -2.61 -1.94 -1.94 -1.45 -1.45 -0.85 -0.85 -0.01 -0.01 1.48 1.48 1.75 1.75 1.95 1.95 2.17
0.2 of the way from A to Γ: -2.63 -1.95 -1.84 -1.47 -1.47 -0.87 -0.82 -0.19 0.16 1.47 1.50 1.72 1.75 1.91 1.98 2.10
0.4 of the way from A to Γ: -2.61 -2.02 -1.80 -1.51 -1.49 -0.88 -0.79 -0.35 0.31 1.48 1.51 1.71 1.74 1.92 1.99 2.10
0.6 of the way from A to Γ: -2.58 -2.08 -1.77 -1.57 -1.52 -0.88 -0.76 -0.46 0.41 1.50 1.50 1.72 1.75 1.94 1.96 2.16
0.8 of the way from A to Γ: -2.56 -2.11 -1.76 -1.63 -1.54 -0.88 -0.74 -0.52 0.48 1.49 1.53 1.70 1.79 1.89 2.00 2.18
0.2 of the way from L_2 to Γ: -2.50 -2.28 -2.07 -1.59 -1.38 -0.93 -0.78 -0.19 0.18 1.38 1.72 1.72 1.94 2.07 2.27 2.32
0.4 of the way from L_2 to Γ: -2.51 -2.28 -1.90 -1.63 -1.32 -1.02 -0.77 -0.33 0.32 1.36 1.67 1.72 1.95 2.01 2.22 2.29
0.6 of the way from L_2 to Γ: -2.54 -2.22 -1.79 -1.63 -1.41 -1.02 -0.74 -0.43 0.42 1.38 1.61 1.66 1.93 1.98 2.10 2.24
0.8 of the way from L_2 to Γ: -2.55 -2.15 -1.76 -1.59 -1.56 -0.93 -0.73 -0.51 0.48 1.46 1.52 1.69 1.82 1.95 2.06 2.12
0.2 of the way from Γ to V_2: -2.54 -2.16 -1.78 -1.62 -1.55 -0.92 -0.73 -0.53 0.50 1.48 1.54 1.69 1.79 1.93 2.08 2.10
0.4 of the way from Γ to V_2: -2.52 -2.23 -1.82 -1.59 -1.52 -1.01 -0.74 -0.51 0.53 1.44 1.59 1.67 1.93 1.95 2.06 2.22
0.6 of the way from Γ to V_2: -2.48 -2.29 -1.85 -1.65 -1.44 -1.11 -0.77 -0.50 0.56 1.43 1.64 1.78 1.96 2.03 2.14 2.32
0.8 of the way from Γ to V_2: -2.42 -2.33 -1.85 -1.73 -1.36 -1.17 -0.81 -0.50 0.60 1.43 1.72 1.91 2.00 2.05 2.24 2.38
The density of states per eV and atom, smeared by 0.1 eV, against the energy in eV from the Fermi level. An orbital's share counts only what lies in the atoms' spheres. Energies with no states are left out. Columns: total, H s, Ho p, Ho d, Re d.
-8.0: 0.11 0.03 0.01 0.01 0.01
-7.8: 0.09 0.03 0.00 0.01 0.01
-7.6: 0.06 0.02 0.00 0.00 0.01
-7.4: 0.14 0.04 0.00 0.01 0.03
-7.2: 0.23 0.06 0.01 0.01 0.05
-7.0: 0.21 0.06 0.01 0.01 0.04
-6.8: 0.22 0.06 0.01 0.01 0.04
-6.6: 0.23 0.06 0.01 0.01 0.04
-6.4: 0.25 0.07 0.01 0.01 0.05
-6.2: 0.24 0.07 0.01 0.01 0.05
-6.0: 0.26 0.07 0.01 0.01 0.05
-5.8: 0.28 0.07 0.01 0.01 0.06
-5.6: 0.34 0.09 0.01 0.01 0.09
-5.4: 0.37 0.10 0.01 0.02 0.10
-5.2: 0.42 0.11 0.01 0.02 0.11
-5.0: 0.38 0.10 0.01 0.02 0.10
-4.8: 0.47 0.13 0.01 0.02 0.14
-4.6: 0.47 0.12 0.01 0.02 0.15
-4.4: 0.38 0.10 0.01 0.02 0.12
-4.2: 0.33 0.09 0.01 0.01 0.09
-4.0: 0.34 0.09 0.01 0.02 0.09
-3.8: 0.40 0.11 0.01 0.02 0.10
-3.6: 0.28 0.08 0.01 0.02 0.07
-3.4: 0.22 0.06 0.01 0.01 0.05
-3.2: 0.09 0.02 0.00 0.00 0.02
-2.8: 0.03 0.00 0.00 0.00 0.02
-2.6: 0.27 0.01 0.01 0.01 0.13
-2.4: 0.26 0.01 0.01 0.01 0.12
-2.2: 0.13 0.01 0.00 0.01 0.07
-2.0: 0.11 0.01 0.00 0.01 0.06
-1.8: 0.10 0.01 0.00 0.01 0.05
-1.6: 0.17 0.01 0.01 0.01 0.10
-1.4: 0.18 0.01 0.01 0.01 0.11
-1.2: 0.09 0.00 0.00 0.01 0.05
-1.0: 0.12 0.00 0.00 0.01 0.07
-0.8: 0.20 0.00 0.01 0.02 0.12
-0.6: 0.11 0.00 0.00 0.01 0.07
-0.4: 0.12 0.00 0.00 0.00 0.07
-0.2: 0.03 0.00 0.00 0.00 0.02
0.0: 0.09 0.00 0.00 0.01 0.05
0.2: 0.02 0.00 0.00 0.00 0.01
0.4: 0.09 0.00 0.00 0.01 0.05
0.6: 0.06 0.00 0.00 0.01 0.03
0.8: 0.01 0.00 0.00 0.00 0.00
1.2: 0.04 0.00 0.00 0.01 0.01
1.4: 0.14 0.00 0.00 0.05 0.04
1.6: 0.21 0.01 0.00 0.08 0.06
1.8: 0.29 0.01 0.01 0.10 0.08
2.0: 0.35 0.01 0.01 0.12 0.11
2.2: 0.34 0.01 0.01 0.11 0.11
2.4: 0.30 0.01 0.01 0.10 0.10
2.6: 0.29 0.01 0.01 0.11 0.09
2.8: 0.31 0.01 0.01 0.13 0.09
3.0: 0.27 0.01 0.01 0.12 0.07
3.2: 0.20 0.01 0.01 0.09 0.04
3.4: 0.23 0.01 0.01 0.12 0.04
3.6: 0.29 0.01 0.01 0.14 0.05
3.8: 0.26 0.01 0.01 0.12 0.05
4.0: 0.27 0.02 0.01 0.11 0.06
4.2: 0.38 0.02 0.01 0.15 0.08
4.4: 0.36 0.03 0.01 0.14 0.08
4.6: 0.25 0.02 0.01 0.09 0.05
4.8: 0.24 0.02 0.01 0.07 0.05
5.0: 0.23 0.02 0.01 0.06 0.05
5.2: 0.30 0.03 0.02 0.07 0.07
5.4: 0.31 0.03 0.02 0.07 0.07
5.6: 0.28 0.03 0.01 0.07 0.07
5.8: 0.32 0.04 0.01 0.07 0.08
6.0: 0.30 0.04 0.01 0.07 0.07
6.2: 0.28 0.03 0.02 0.07 0.06
6.4: 0.28 0.03 0.02 0.07 0.05
6.6: 0.26 0.03 0.02 0.06 0.05
6.8: 0.25 0.04 0.02 0.06 0.05
7.0: 0.24 0.03 0.02 0.06 0.04
7.2: 0.22 0.03 0.01 0.05 0.04
7.4: 0.24 0.03 0.01 0.06 0.04
7.6: 0.24 0.03 0.02 0.06 0.03
7.8: 0.21 0.03 0.01 0.04 0.03
8.0: 0.21 0.03 0.01 0.04 0.03
8.2: 0.24 0.03 0.02 0.04 0.03
8.4: 0.23 0.03 0.02 0.03 0.03
8.6: 0.25 0.03 0.02 0.03 0.03
8.8: 0.20 0.02 0.02 0.03 0.03
9.0: 0.24 0.02 0.03 0.03 0.03
9.2: 0.22 0.02 0.03 0.02 0.02
9.4: 0.21 0.02 0.03 0.02 0.02
9.6: 0.17 0.02 0.02 0.02 0.02
9.8: 0.17 0.02 0.02 0.02 0.01
10.0: 0.16 0.01 0.03 0.01 0.01
10.2: 0.21 0.02 0.03 0.02 0.02
10.4: 0.19 0.01 0.03 0.02 0.01
10.6: 0.20 0.02 0.04 0.02 0.02
10.8: 0.26 0.02 0.05 0.02 0.02
11.0: 0.27 0.02 0.05 0.02 0.02
11.2: 0.29 0.02 0.06 0.02 0.02
11.4: 0.24 0.02 0.04 0.02 0.02
11.6: 0.23 0.02 0.05 0.02 0.02
11.8: 0.26 0.02 0.05 0.02 0.02
12.0: 0.23 0.02 0.05 0.02 0.02
12.2: 0.26 0.02 0.06 0.02 0.02
12.4: 0.26 0.02 0.06 0.02 0.02
12.6: 0.23 0.02 0.05 0.01 0.02
12.8: 0.23 0.02 0.05 0.01 0.02
13.0: 0.24 0.02 0.05 0.01 0.02
13.2: 0.21 0.02 0.04 0.01 0.02
13.4: 0.24 0.02 0.06 0.01 0.02
13.6: 0.23 0.02 0.05 0.01 0.02
13.8: 0.23 0.02 0.05 0.01 0.01
14.0: 0.21 0.02 0.05 0.01 0.01

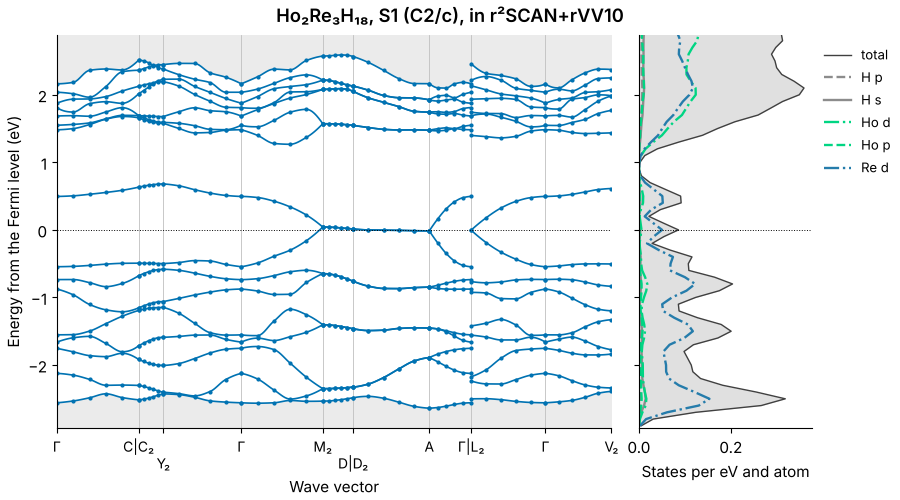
Bands and density of states of S1, in its cell of 46 atoms. It is a metal. Dots are calculated levels and lines join them in order of energy; only 16 bands round the Fermi level were kept, and any others lie in the grey areas.

S10, an ordered state, has 46 atoms in the cell that was calculated.
Its relaxation, from the learned potential's structure, with the volume in Å³/atom, the pressure in GPa, the largest force in eV/Å and the energy in meV/atom above the last step's:
7.499 -0.16 0.038 0.00
7.350 +1.43 0.201 +1.03
7.491 -0.05 0.024 0.00
Relaxed:
P1; a 4.684, b 8.614, c 9.235, α 105.7, β 91.8, γ 104.9
Ho 0.481 0.229 0.954
Ho 0.137 0.555 0.794
Ho 0.461 0.225 0.480
Ho 0.124 0.568 0.316
Re 0.688 0.613 0.066
Re 0.967 0.167 0.711
Re 0.389 0.895 0.568
Re 0.678 0.614 0.577
Re 0.972 0.184 0.210
Re 0.671 0.889 0.882
H 0.027 0.694 0.020
H 0.926 0.747 0.218
H 0.012 0.915 0.955
H 0.701 0.266 0.740
H 0.179 0.045 0.586
H 0.327 0.516 0.999
H 0.310 0.299 0.737
H 0.766 0.954 0.596
H 0.574 0.492 0.178
H 0.683 0.818 0.043
H 0.488 0.713 0.193
H 0.896 0.484 0.070
H 0.442 0.978 0.788
H 0.669 0.502 0.883
H 0.066 0.293 0.084
H 0.030 0.292 0.887
H 0.547 0.967 0.434
H 0.994 0.028 0.823
H 0.028 0.751 0.554
H 0.874 0.760 0.766
H 0.182 0.858 0.406
H 0.721 0.295 0.207
H 0.237 0.106 0.122
H 0.321 0.496 0.546
H 0.299 0.318 0.284
H 0.672 0.051 0.048
H 0.636 0.490 0.689
H 0.549 0.751 0.460
H 0.462 0.748 0.710
H 0.906 0.491 0.537
H 0.677 0.081 0.283
H 0.633 0.527 0.388
H 0.978 0.256 0.567
H 0.988 0.288 0.389
H 0.337 0.835 0.942
H 0.076 0.042 0.282
Ho has 11 to 16 H at 2.21–2.68 Å (uncounted ones from 2.69); Re has 7 or 8 H at 1.64–1.98 Å.
By those neighbours, the Ho polyhedra share corners, edges and faces with one another and form sheets; the Re polyhedra share corners and edges with one another and form chains. All the bonds between cations and anions together form a three-dimensional network.

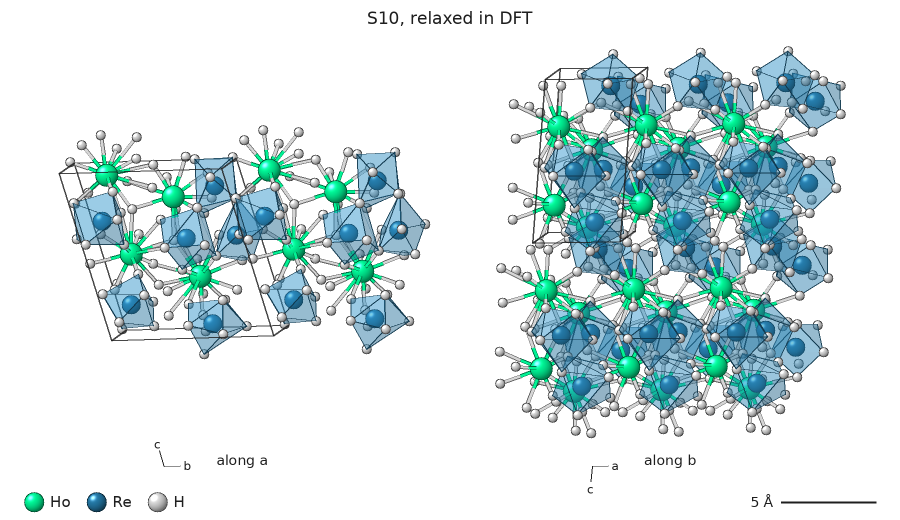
S10, relaxed in DFT, seen along a (left) and along b (right), with its conventional cell outlined. Polyhedra are drawn round Re.

Volume 7.49 Å³/atom. Energy +9.1 meV/atom above DFT's lowest, where the learned potential had +5.5 above its own lowest of these.
On the final k-mesh, 5×3×3, the largest force is 0.025 eV/Å.
The gap is 1.52 eV, and the smallest direct one 1.60 eV.
The valence top lies at k = (0.000, 0.333, 0.333) in the calculated cell's axes, and is 81% Re d, 6% Ho d and 6% Ho p. Its inverse masses along x, y and z are 0.16, 0.88 and 0.09 per electron mass.
The conduction bottom lies at k = (-0.200, 0.333, 0.333) in the calculated cell's axes, and is 64% Re d, 22% Ho d, 5% H s and 4% H p. Its inverse masses along x, y and z are 0.82, 0.61 and 0.43 per electron mass.
The relaxation and the bands in r²SCAN+rVV10 took 39.27 CPU core-hours.
The density of states per eV and atom, smeared by 0.1 eV, against the energy in eV from the valence top. An orbital's share counts only what lies in the atoms' spheres. Energies with no states are left out. Columns: total, H s, Ho d, Re d.
-8.0: 0.14 0.04 0.01 0.01
-7.8: 0.10 0.03 0.00 0.01
-7.6: 0.10 0.03 0.00 0.01
-7.4: 0.08 0.02 0.00 0.01
-7.2: 0.12 0.03 0.01 0.02
-7.0: 0.18 0.05 0.01 0.03
-6.8: 0.21 0.06 0.01 0.03
-6.6: 0.18 0.05 0.01 0.03
-6.4: 0.17 0.05 0.01 0.03
-6.2: 0.19 0.05 0.01 0.04
-6.0: 0.25 0.07 0.01 0.06
-5.8: 0.28 0.08 0.01 0.07
-5.6: 0.26 0.07 0.01 0.07
-5.4: 0.32 0.09 0.01 0.08
-5.2: 0.33 0.09 0.01 0.08
-5.0: 0.34 0.09 0.02 0.08
-4.8: 0.36 0.10 0.02 0.09
-4.6: 0.35 0.10 0.02 0.09
-4.4: 0.31 0.08 0.01 0.08
-4.2: 0.32 0.09 0.02 0.09
-4.0: 0.34 0.09 0.02 0.10
-3.8: 0.34 0.09 0.02 0.10
-3.6: 0.31 0.08 0.01 0.09
-3.4: 0.28 0.08 0.01 0.08
-3.2: 0.31 0.09 0.01 0.08
-3.0: 0.29 0.08 0.02 0.07
-2.8: 0.27 0.08 0.02 0.05
-2.6: 0.17 0.04 0.01 0.05
-2.4: 0.06 0.01 0.00 0.02
-2.0: 0.01 0.00 0.00 0.00
-1.8: 0.14 0.01 0.01 0.07
-1.6: 0.10 0.01 0.01 0.05
-1.4: 0.18 0.01 0.01 0.10
-1.2: 0.28 0.01 0.02 0.16
-1.0: 0.37 0.01 0.02 0.22
-0.8: 0.23 0.01 0.01 0.14
-0.6: 0.19 0.00 0.01 0.11
-0.4: 0.15 0.00 0.01 0.09
-0.2: 0.20 0.00 0.01 0.13
0.0: 0.10 0.00 0.00 0.06
0.2: 0.01 0.00 0.00 0.00
1.4: 0.01 0.00 0.00 0.01
1.6: 0.13 0.00 0.02 0.06
1.8: 0.20 0.01 0.03 0.10
2.0: 0.18 0.01 0.04 0.08
2.2: 0.20 0.01 0.05 0.08
2.4: 0.23 0.01 0.06 0.09
2.6: 0.25 0.01 0.08 0.08
2.8: 0.32 0.01 0.13 0.09
3.0: 0.33 0.01 0.14 0.09
3.2: 0.33 0.01 0.15 0.08
3.4: 0.33 0.01 0.16 0.07
3.6: 0.26 0.01 0.12 0.05
3.8: 0.27 0.01 0.12 0.05
4.0: 0.26 0.01 0.12 0.05
4.2: 0.24 0.01 0.12 0.04
4.4: 0.26 0.01 0.12 0.05
4.6: 0.26 0.02 0.11 0.05
4.8: 0.29 0.02 0.13 0.05
5.0: 0.27 0.02 0.12 0.05
5.2: 0.28 0.02 0.11 0.05
5.4: 0.32 0.03 0.12 0.06
5.6: 0.32 0.03 0.12 0.06
5.8: 0.31 0.03 0.11 0.06
6.0: 0.32 0.03 0.11 0.06
6.2: 0.31 0.03 0.11 0.06
6.4: 0.26 0.03 0.08 0.05
6.6: 0.25 0.03 0.06 0.05
6.8: 0.26 0.04 0.06 0.06
7.0: 0.29 0.04 0.06 0.06
7.2: 0.29 0.04 0.06 0.06
7.4: 0.29 0.05 0.05 0.06
7.6: 0.27 0.04 0.04 0.06
7.8: 0.24 0.04 0.04 0.05
8.0: 0.23 0.04 0.04 0.05
8.2: 0.21 0.03 0.03 0.04
8.4: 0.22 0.03 0.03 0.04
8.6: 0.21 0.03 0.03 0.04
8.8: 0.19 0.02 0.02 0.03
9.0: 0.18 0.02 0.02 0.03
9.2: 0.18 0.02 0.02 0.03
9.4: 0.19 0.02 0.02 0.03
9.6: 0.20 0.02 0.02 0.02
9.8: 0.22 0.02 0.02 0.02
10.0: 0.20 0.02 0.02 0.02

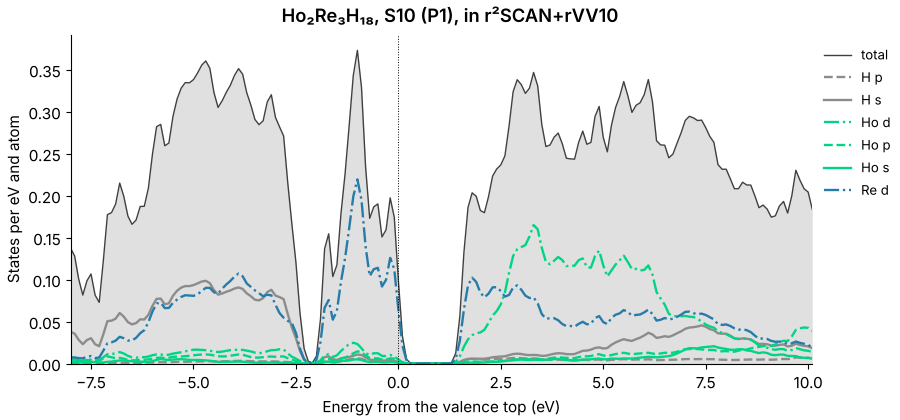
Density of states of S10, smeared by 0.1 eV. The gap on the k-mesh is 1.52 eV. The valence top has most weight on Re d, and the conduction bottom on Re d. No bands along a path were calculated for this cell of 46 atoms.

S106, an ordered state, has 46 atoms in the cell that was calculated.
Relaxed:
P1; a 4.756, b 8.467, c 9.317, α 106.3, β 90.6, γ 105.3
Ho 0.407 0.191 0.954
Ho 0.155 0.604 0.817
Ho 0.496 0.215 0.481
Ho 0.098 0.569 0.303
Re 0.676 0.610 0.079
Re 0.952 0.162 0.711
Re 0.374 0.888 0.581
Re 0.711 0.616 0.587
Re 0.982 0.179 0.222
Re 0.722 0.909 0.902
H 0.032 0.680 0.054
H 0.888 0.767 0.224
H 0.889 0.780 0.756
H 0.648 0.224 0.748
H 0.531 0.901 0.428
H 0.328 0.487 0.009
H 0.198 0.030 0.710
H 0.935 0.331 0.661
H 0.587 0.533 0.224
H 0.560 0.735 0.970
H 0.465 0.720 0.188
H 0.788 0.440 0.077
H 0.839 0.118 0.895
H 0.694 0.501 0.898
H 0.095 0.301 0.106
H 0.056 0.321 0.871
H 0.091 0.052 0.311
H 0.411 0.837 0.766
H 0.000 0.753 0.513
H 0.750 0.942 0.603
H 0.191 0.929 0.449
H 0.702 0.257 0.186
H 0.264 0.106 0.153
H 0.998 0.144 0.531
H 0.294 0.319 0.307
H 0.073 0.913 0.932
H 0.293 0.284 0.716
H 0.470 0.702 0.488
H 0.449 0.956 0.003
H 0.362 0.501 0.591
H 0.958 0.309 0.390
H 0.644 0.483 0.410
H 0.687 0.492 0.697
H 0.986 0.528 0.567
H 0.826 0.962 0.096
H 0.685 0.064 0.286
Ho has 11 to 14 H at 2.21–2.73 Å (uncounted ones from 2.66); Re has 7 or 8 H at 1.64–1.91 Å.
By those neighbours, the Ho polyhedra share corners and edges with one another and form sheets; the Re polyhedra share corners with one another and form chains. All the bonds between cations and anions together form a three-dimensional network.
Volume 7.52 Å³/atom. Energy +14.9 meV/atom above DFT's lowest, where the learned potential had +10.6 above its own lowest of these.
On the final k-mesh, 5×3×3, the largest force is 0.044 eV/Å.
The gap is 1.62 eV, and the smallest direct one 1.71 eV.
The valence top lies at k = (0.000, 0.333, 0.000) in the calculated cell's axes, and is 79% Re d, 8% Ho d and 6% Ho p. Its inverse masses along x, y and z are 0.17, 0.58 and 0.23 per electron mass.
The conduction bottom lies at k = (0.400, 0.333, 0.333) in the calculated cell's axes, and is 70% Re d, 18% Ho d, 3% H s and 3% H p. Its inverse masses along x, y and z are 0.12, -0.10 and 0.12 per electron mass.
The relaxation and the bands in r²SCAN+rVV10 took 46.04 CPU core-hours.

S1124, an ordered state, has 46 atoms in the cell that was calculated.
Relaxed:
P1; a 4.809, b 8.965, c 9.127, α 94.2, β 91.5, γ 102.7
Ho 0.277 0.249 0.787
Ho 0.096 0.759 0.217
Ho 0.297 0.238 0.266
Ho 0.067 0.760 0.734
Re 0.413 0.445 0.532
Re 0.978 0.553 0.468
Re 0.574 0.734 0.981
Re 0.683 0.000 0.748
Re 0.723 0.997 0.251
Re 0.815 0.265 0.020
H 0.580 0.117 0.904
H 0.603 0.115 0.122
H 0.481 0.887 0.882
H 0.490 0.886 0.097
H 0.598 0.024 0.579
H 0.827 0.447 0.052
H 0.445 0.550 0.944
H 0.658 0.987 0.423
H 0.912 0.834 0.969
H 0.081 0.169 0.024
H 0.002 0.012 0.838
H 0.022 0.991 0.156
H 0.214 0.704 0.954
H 0.338 0.013 0.722
H 0.377 0.993 0.292
H 0.485 0.301 0.047
H 0.706 0.626 0.562
H 0.679 0.375 0.432
H 0.134 0.745 0.471
H 0.257 0.253 0.530
H 0.767 0.356 0.870
H 0.454 0.640 0.127
H 0.780 0.168 0.346
H 0.546 0.835 0.650
H 0.592 0.406 0.685
H 0.267 0.513 0.358
H 0.128 0.489 0.645
H 0.804 0.586 0.311
H 0.615 0.652 0.814
H 0.934 0.350 0.186
H 0.813 0.170 0.681
H 0.681 0.823 0.316
H 0.000 0.013 0.368
H 0.802 0.630 0.031
H 0.119 0.381 0.980
H 0.914 0.957 0.628
Ho has 9 to 12 H at 2.10–2.63 Å (uncounted ones from 2.60); Re has 6 or 8 H at 1.62–1.93 Å; Re–Re contacts of 2.57–2.77 Å.
By those neighbours, the Ho polyhedra share corners and edges with one another and form sheets; the Re polyhedra share corners and edges with one another and form isolated groups and chains. All the bonds between cations and anions together form a three-dimensional network.
Volume 8.31 Å³/atom. Energy +32.0 meV/atom above DFT's lowest, where the learned potential had +24.5 above its own lowest of these.
On the final k-mesh, 7×4×4, the largest force is 0.033 eV/Å.
It is a metal, with 0.049 states per eV and atom at the Fermi level (0.024 up and 0.025 down), whose weight in the atoms' spheres is 73% Re d, 16% Ho d and 4% H s.
The net moment's size is 0.29 μB for the 46 atoms, with Re 0.00 to 0.11 in the atoms' spheres.
The relaxation and the bands in r²SCAN+rVV10 took 6416 s on 60 CPU cores (Intel(R) Xeon(R) Processor).

S1299, an ordered state, has 46 atoms in the cell that was calculated.
Relaxed:
P1; a 4.560, b 4.561, c 16.696, α 90.0, β 90.0, γ 89.7
Ho 0.989 0.447 0.230
Ho 0.484 0.939 0.768
Ho 0.989 0.446 0.610
Ho 0.486 0.944 0.070
Re 0.987 0.444 0.781
Re 0.489 0.947 0.255
Re 0.479 0.418 0.912
Re 0.961 0.936 0.912
Re 0.990 0.448 0.048
Re 0.490 0.947 0.560
H 0.989 0.753 0.724
H 0.488 0.259 0.202
H 0.175 0.946 0.203
H 0.191 0.948 0.621
H 0.993 0.145 0.103
H 0.790 0.947 0.620
H 0.489 0.632 0.203
H 0.491 0.649 0.621
H 0.762 0.220 0.983
H 0.931 0.390 0.405
H 0.728 0.709 0.516
H 0.224 0.681 0.974
H 0.802 0.945 0.202
H 0.990 0.141 0.723
H 0.688 0.453 0.103
H 0.683 0.449 0.723
H 0.490 0.247 0.620
H 0.993 0.756 0.101
H 0.275 0.162 0.315
H 0.749 0.674 0.853
H 0.217 0.206 0.852
H 0.704 0.733 0.315
H 0.570 0.027 0.914
H 0.489 0.946 0.461
H 0.223 0.207 0.977
H 0.727 0.184 0.516
H 0.048 0.505 0.405
H 0.295 0.446 0.724
H 0.764 0.221 0.847
H 0.704 0.161 0.315
H 0.276 0.733 0.315
H 0.221 0.678 0.855
H 0.252 0.184 0.516
H 0.750 0.680 0.977
H 0.298 0.449 0.101
H 0.252 0.710 0.517
Ho has 13 to 17 H at 2.22–2.67 Å; Re has 8 or 9 H at 1.65–2.04 Å; H–H contacts of 0.75 Å.
By those neighbours, the Ho polyhedra share corners, edges and faces with one another and form sheets; the Re polyhedra share edges and faces with one another and form isolated groups and sheets. All the bonds between cations and anions together form isolated groups and sheets.
Volume 7.55 Å³/atom. Energy +51.5 meV/atom above DFT's lowest, where the learned potential had +27.1 above its own lowest of these.
On the final k-mesh, 7×7×2, the largest force is 0.076 eV/Å.
It is a metal, with 0.095 states per eV and atom at the Fermi level (0.048 up and 0.047 down), whose weight in the atoms' spheres is 71% Re d, 16% Ho d, 4% H s and 3% H p.
The net moment's size is 0.09 μB for the 46 atoms.
The relaxation and the bands in r²SCAN+rVV10 took 112.37 CPU core-hours.

S157, an ordered state, has 46 atoms in the cell that was calculated.
Relaxed:
P1; a 4.627, b 6.177, c 12.112, α 93.0, β 95.0, γ 91.4
Ho 0.902 0.844 0.900
Ho 0.150 0.831 0.535
Ho 0.635 0.319 0.415
Ho 0.471 0.297 0.049
Re 0.390 0.048 0.777
Re 0.946 0.364 0.851
Re 0.029 0.521 0.229
Re 0.511 0.841 0.130
Re 0.598 0.819 0.362
Re 0.155 0.351 0.601
H 0.966 0.208 0.965
H 0.267 0.782 0.252
H 0.659 0.897 0.499
H 0.471 0.473 0.581
H 0.895 0.346 0.703
H 0.903 0.629 0.364
H 0.895 0.986 0.383
H 0.898 0.145 0.568
H 0.453 0.640 0.442
H 0.539 0.931 0.666
H 0.349 0.409 0.258
H 0.752 0.999 0.069
H 0.473 0.790 0.797
H 0.136 0.511 0.953
H 0.712 0.470 0.934
H 0.407 0.991 0.912
H 0.514 0.693 0.007
H 0.254 0.591 0.124
H 0.709 0.388 0.225
H 0.274 0.576 0.676
H 0.812 0.649 0.123
H 0.037 0.300 0.302
H 0.355 0.170 0.539
H 0.160 0.564 0.817
H 0.021 0.318 0.133
H 0.733 0.965 0.240
H 0.077 0.905 0.727
H 0.708 0.534 0.794
H 0.764 0.108 0.792
H 0.208 0.905 0.053
H 0.337 0.061 0.172
H 0.325 0.297 0.853
H 0.878 0.521 0.567
H 0.338 0.006 0.378
H 0.444 0.282 0.698
H 0.130 0.385 0.465
Ho has 11 to 13 H at 2.17–2.53 Å; Re has 7 or 8 H at 1.65–1.98 Å; Re–Re contacts of 2.82 Å.
By those neighbours, the Ho polyhedra share corners and edges with one another and form a three-dimensional network; the Re polyhedra share corners and edges with one another and form chains. All the bonds between cations and anions together form a three-dimensional network.
Volume 7.48 Å³/atom. Energy +11.9 meV/atom above DFT's lowest, where the learned potential had +11.6 above its own lowest of these.
On the final k-mesh, 5×4×2, the largest force is 0.025 eV/Å.
The gap is 1.30 eV, and the smallest direct one 1.48 eV.
The valence top lies at k = (0.000, 0.500, 0.500) in the calculated cell's axes, and is 82% Re d, 5% Ho d, 4% Ho p and 3% H p. Its inverse masses along x, y and z are 0.56, 0.46 and 0.10 per electron mass.
The conduction bottom lies at k = (0.400, 0.000, 0.500) in the calculated cell's axes, and is 56% Re d, 32% Ho d, 4% H s and 3% H p. Its inverse masses along x, y and z are 0.01, 0.23 and 0.14 per electron mass.
The relaxation and the bands in r²SCAN+rVV10 took 38.54 CPU core-hours.

S2, an ordered state, has 46 atoms in the cell that was calculated.
Its relaxation, from the learned potential's structure, with the volume in Å³/atom, the pressure in GPa, the largest force in eV/Å and the energy in meV/atom above the last step's:
7.722 +0.19 0.420 +0.73
7.878 -1.29 0.415 +0.95
7.782 -0.21 0.120 +0.31
7.785 -0.05 0.223 +0.36
7.784 -0.17 0.094 +0.20
7.763 +0.04 0.123 +0.23
7.775 -0.12 0.043 +0.03
7.773 -0.05 0.041 +0.04
7.776 -0.10 0.028 0.00
Relaxed:
P1; a 6.150, b 6.290, c 9.944, α 79.4, β 79.6, γ 72.7
Ho 0.138 0.183 0.222
Ho 0.774 0.879 0.997
Ho 0.617 0.890 0.499
Ho 0.127 0.407 0.665
Re 0.347 0.663 0.096
Re 0.625 0.187 0.228
Re 0.782 0.378 0.464
Re 0.628 0.223 0.727
Re 0.836 0.385 0.951
Re 0.081 0.909 0.588
H 0.022 0.187 0.866
H 0.434 0.466 0.753
H 0.531 0.246 0.566
H 0.601 0.928 0.256
H 0.770 0.369 0.288
H 0.252 0.938 0.435
H 0.367 0.443 0.237
H 0.565 0.699 0.163
H 0.882 0.500 0.077
H 0.851 0.990 0.290
H 0.251 0.771 0.246
H 0.423 0.195 0.371
H 0.061 0.699 0.145
H 0.492 0.137 0.109
H 0.541 0.579 0.434
H 0.100 0.275 0.990
H 0.856 0.140 0.087
H 0.829 0.612 0.368
H 0.780 0.545 0.801
H 0.232 0.758 0.948
H 0.142 0.790 0.747
H 0.057 0.386 0.420
H 0.289 0.460 0.034
H 0.597 0.965 0.786
H 0.752 0.479 0.621
H 0.062 0.750 0.475
H 0.880 0.768 0.648
H 0.014 0.541 0.885
H 0.327 0.941 0.044
H 0.630 0.250 0.903
H 0.912 0.084 0.458
H 0.318 0.698 0.594
H 0.571 0.637 0.954
H 0.260 0.057 0.617
H 0.381 0.197 0.818
H 0.919 0.045 0.736
Ho has 12 to 14 H at 2.21–2.66 Å (uncounted ones from 2.71); Re has 6 to 8 H at 1.65–2.00 Å (uncounted ones from 2.03); Re–Re contacts of 2.72 Å.
By those neighbours, the Ho polyhedra share corners, edges and faces with one another and form a three-dimensional network; the Re polyhedra share corners with one another and form chains. All the bonds between cations and anions together form a three-dimensional network.

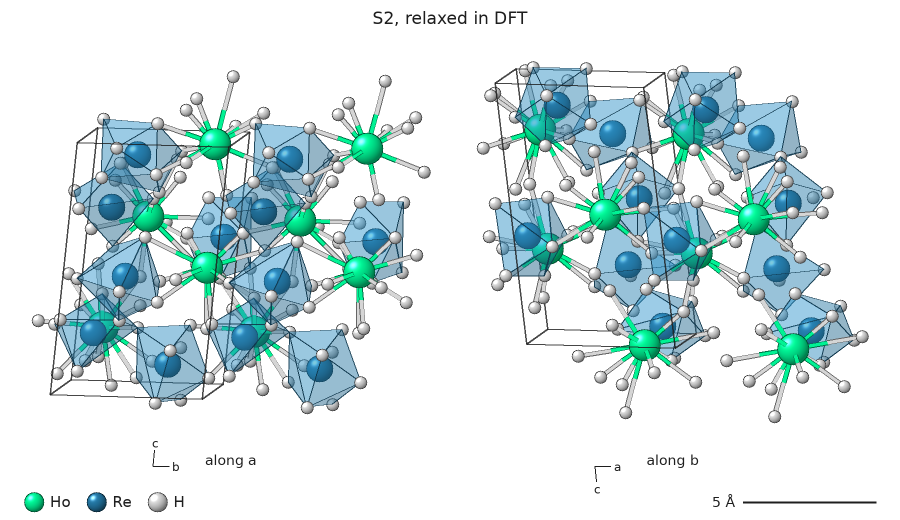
S2, relaxed in DFT, seen along a (left) and along b (right), with its conventional cell outlined. Polyhedra are drawn round Re.

Volume 7.78 Å³/atom. Energy +6.2 meV/atom above DFT's lowest, where the learned potential had +4.1 above its own lowest of these.
On the final k-mesh, 4×4×3, the largest force is 0.058 eV/Å.
The gap is 1.22 eV, and the smallest direct one 1.31 eV.
The valence top lies at k = (0.500, 0.500, 0.333) in the calculated cell's axes, and is 80% Re d, 7% Ho d, 4% Ho p and 4% H s. Its inverse masses along x, y and z are 0.49, 0.23 and 0.25 per electron mass.
The conduction bottom lies at k = (0.250, 0.000, 0.333) in the calculated cell's axes, and is 64% Re d, 25% Ho d and 3% H p. Its inverse masses along x, y and z are -0.06, 0.18 and 0.88 per electron mass.
The relaxation and the bands in r²SCAN+rVV10 took 1008 s on 60 CPU cores (Intel(R) Xeon(R) Processor).
The density of states per eV and atom, smeared by 0.1 eV, against the energy in eV from the valence top. An orbital's share counts only what lies in the atoms' spheres. Energies with no states are left out. Columns: total, H s, Ho d, Re d.
-8.0: 0.12 0.03 0.00 0.01
-7.8: 0.13 0.04 0.00 0.01
-7.6: 0.12 0.03 0.00 0.01
-7.4: 0.09 0.02 0.00 0.01
-7.2: 0.15 0.04 0.01 0.03
-7.0: 0.15 0.04 0.01 0.03
-6.8: 0.13 0.04 0.01 0.02
-6.6: 0.23 0.07 0.01 0.04
-6.4: 0.28 0.08 0.01 0.06
-6.2: 0.23 0.06 0.01 0.05
-6.0: 0.26 0.07 0.01 0.05
-5.8: 0.31 0.09 0.02 0.07
-5.6: 0.31 0.09 0.02 0.07
-5.4: 0.27 0.07 0.01 0.06
-5.2: 0.25 0.07 0.01 0.06
-5.0: 0.24 0.07 0.01 0.06
-4.8: 0.28 0.08 0.01 0.07
-4.6: 0.31 0.08 0.01 0.08
-4.4: 0.34 0.09 0.02 0.09
-4.2: 0.38 0.10 0.02 0.10
-4.0: 0.36 0.10 0.02 0.10
-3.8: 0.40 0.10 0.02 0.12
-3.6: 0.42 0.11 0.02 0.13
-3.4: 0.38 0.10 0.02 0.12
-3.2: 0.36 0.10 0.02 0.11
-3.0: 0.23 0.06 0.01 0.06
-2.8: 0.16 0.04 0.01 0.03
-2.6: 0.17 0.04 0.01 0.04
-2.4: 0.03 0.01 0.00 0.01
-2.2: 0.07 0.00 0.00 0.03
-2.0: 0.18 0.01 0.01 0.09
-1.8: 0.15 0.01 0.01 0.08
-1.6: 0.20 0.01 0.01 0.11
-1.4: 0.24 0.01 0.02 0.13
-1.2: 0.20 0.01 0.02 0.11
-1.0: 0.08 0.00 0.01 0.05
-0.8: 0.14 0.00 0.01 0.08
-0.6: 0.20 0.00 0.02 0.12
-0.4: 0.23 0.01 0.02 0.13
-0.2: 0.21 0.01 0.02 0.12
0.0: 0.06 0.00 0.00 0.04
1.2: 0.09 0.00 0.02 0.04
1.4: 0.11 0.00 0.02 0.05
1.6: 0.02 0.00 0.00 0.01
1.8: 0.06 0.00 0.02 0.02
2.0: 0.25 0.01 0.07 0.08
2.2: 0.23 0.01 0.07 0.08
2.4: 0.24 0.01 0.08 0.08
2.6: 0.28 0.01 0.09 0.09
2.8: 0.34 0.01 0.12 0.11
3.0: 0.32 0.01 0.11 0.10
3.2: 0.31 0.01 0.12 0.09
3.4: 0.33 0.01 0.14 0.08
3.6: 0.36 0.01 0.17 0.08
3.8: 0.35 0.01 0.16 0.07
4.0: 0.27 0.01 0.12 0.06
4.2: 0.24 0.01 0.11 0.05
4.4: 0.27 0.01 0.12 0.05
4.6: 0.31 0.02 0.12 0.06
4.8: 0.24 0.02 0.10 0.04
5.0: 0.24 0.02 0.09 0.05
5.2: 0.27 0.02 0.09 0.05
5.4: 0.27 0.03 0.09 0.05
5.6: 0.29 0.03 0.09 0.06
5.8: 0.25 0.03 0.07 0.05
6.0: 0.32 0.04 0.09 0.07
6.2: 0.27 0.03 0.07 0.06
6.4: 0.27 0.03 0.07 0.06
6.6: 0.26 0.03 0.07 0.05
6.8: 0.29 0.04 0.08 0.06
7.0: 0.28 0.04 0.07 0.05
7.2: 0.30 0.04 0.07 0.06
7.4: 0.30 0.04 0.07 0.06
7.6: 0.30 0.04 0.06 0.05
7.8: 0.26 0.03 0.06 0.05
8.0: 0.25 0.03 0.05 0.05
8.2: 0.23 0.03 0.04 0.04
8.4: 0.23 0.03 0.04 0.04
8.6: 0.22 0.03 0.03 0.03
8.8: 0.14 0.02 0.02 0.02
9.0: 0.17 0.02 0.02 0.02
9.2: 0.17 0.02 0.02 0.02
9.4: 0.19 0.02 0.02 0.02
9.6: 0.21 0.02 0.02 0.02
9.8: 0.20 0.02 0.02 0.02
10.0: 0.26 0.03 0.02 0.03

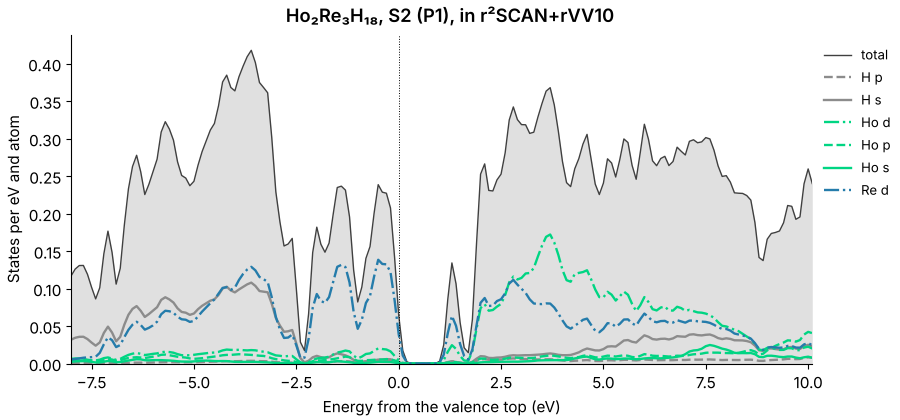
Density of states of S2, smeared by 0.1 eV. The gap on the k-mesh is 1.22 eV. The valence top has most weight on Re d, and the conduction bottom on Re d. No bands along a path were calculated for this cell of 46 atoms.

S24, an ordered state, has 46 atoms in the cell that was calculated.
Its relaxation, from the learned potential's structure, with the volume in Å³/atom, the pressure in GPa, the largest force in eV/Å and the energy in meV/atom above the last step's:
7.244 +0.45 0.336 +0.43
7.302 -0.01 0.342 +0.12
7.336 -0.18 0.830 +1.52
7.322 -0.18 0.341 +0.71
7.294 +0.02 0.342 +0.12
7.307 +0.01 0.221 +0.04
7.305 -0.04 0.203 -0.24
7.298 -0.01 0.150 -0.31
7.302 +0.01 0.080 -0.46
7.297 +0.02 0.131 -0.40
7.301 -0.01 0.061 -0.48
7.301 -0.01 0.054 -0.50
7.300 +0.03 0.035 -0.50
7.300 +0.01 0.084 +0.05
7.155 +1.87 0.112 +1.27
7.313 -0.20 0.046 +0.05
7.304 -0.04 0.048 +0.01
7.309 -0.11 0.058 +0.02
7.309 -0.10 0.030 0.00
Relaxed:
P1; a 4.565, b 8.367, c 9.504, α 104.7, β 91.5, γ 105.7
Ho 0.718 0.784 0.615
Ho 0.057 0.421 0.772
Ho 0.694 0.780 0.132
Ho 0.008 0.435 0.302
Re 0.513 0.385 0.536
Re 0.247 0.825 0.890
Re 0.875 0.100 0.921
Re 0.504 0.389 0.047
Re 0.228 0.830 0.390
Re 0.872 0.108 0.434
H 0.483 0.059 0.911
H 0.694 0.231 0.584
H 0.203 0.228 0.588
H 0.275 0.812 0.708
H 0.066 0.975 0.523
H 0.593 0.472 0.902
H 0.179 0.716 0.513
H 0.077 0.984 0.805
H 0.875 0.515 0.571
H 0.220 0.241 0.881
H 0.771 0.293 0.939
H 0.570 0.449 0.719
H 0.657 0.883 0.873
H 0.296 0.521 0.584
H 0.930 0.685 0.791
H 0.431 0.673 0.874
H 0.770 0.099 0.745
H 0.557 0.979 0.519
H 0.556 0.275 0.166
H 0.782 0.092 0.090
H 0.152 0.243 0.081
H 0.183 0.727 0.212
H 0.056 0.979 0.006
H 0.553 0.495 0.409
H 0.032 0.694 0.977
H 0.071 0.977 0.314
H 0.856 0.521 0.106
H 0.212 0.249 0.388
H 0.651 0.239 0.388
H 0.478 0.507 0.211
H 0.538 0.974 0.315
H 0.271 0.510 0.037
H 0.864 0.705 0.358
H 0.470 0.709 0.365
H 0.861 0.119 0.263
H 0.355 0.905 0.073
Ho has 14 or 15 H at 2.22–2.72 Å (uncounted ones from 2.67); Re has 8 or 9 H at 1.65–1.94 Å (uncounted ones from 2.02).
By those neighbours, the Ho polyhedra share corners, edges and faces with one another and form a three-dimensional network; the Re polyhedra share corners and edges with one another and form chains. All the bonds between cations and anions together form a three-dimensional network.

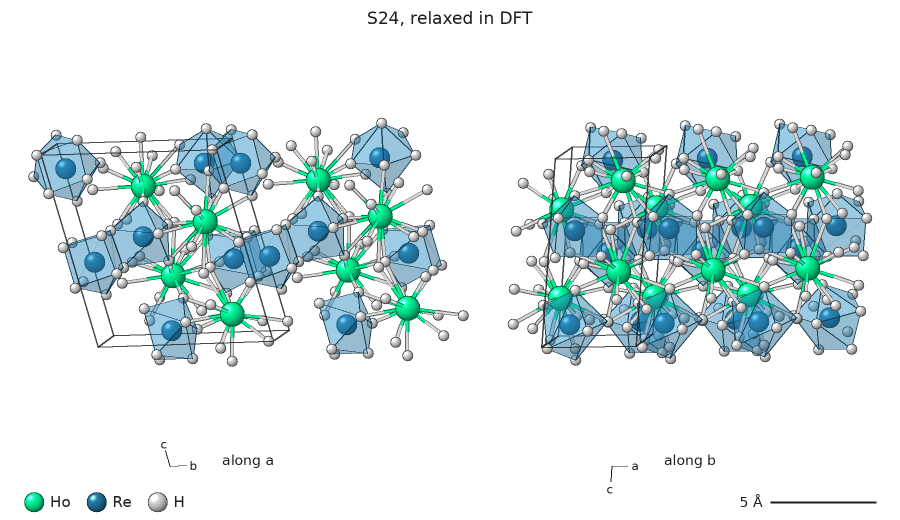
S24, relaxed in DFT, seen along a (left) and along b (right), with its conventional cell outlined. Polyhedra are drawn round Re.

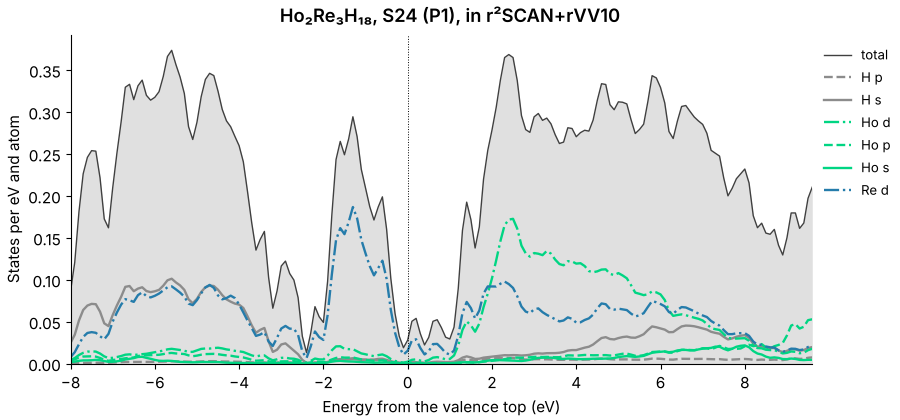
Density of states of S24, smeared by 0.1 eV. The gap on the k-mesh is 0.10 eV. The valence top has most weight on Re d, and the conduction bottom on Re d. No bands along a path were calculated for this cell of 46 atoms.

S255, an ordered state, has 46 atoms in the cell that was calculated.
Relaxed:
P1; a 4.646, b 6.179, c 12.091, α 92.2, β 96.6, γ 90.0
Ho 0.003 0.801 0.914
Ho 0.137 0.815 0.531
Ho 0.602 0.306 0.410
Ho 0.536 0.294 0.031
Re 0.436 0.005 0.766
Re 0.990 0.312 0.862
Re 0.029 0.528 0.241
Re 0.535 0.823 0.126
Re 0.570 0.819 0.366
Re 0.136 0.343 0.609
H 0.358 0.220 0.859
H 0.793 0.587 0.120
H 0.592 0.956 0.487
H 0.073 0.424 0.479
H 0.810 0.071 0.791
H 0.849 0.590 0.358
H 0.859 0.995 0.372
H 0.846 0.168 0.569
H 0.644 0.669 0.480
H 0.563 0.921 0.646
H 0.198 0.307 0.298
H 0.780 0.916 0.049
H 0.172 0.816 0.743
H 0.240 0.509 0.858
H 0.956 0.155 0.971
H 0.480 0.913 0.896
H 0.447 0.675 0.004
H 0.318 0.574 0.158
H 0.751 0.354 0.240
H 0.448 0.451 0.581
H 0.699 0.057 0.166
H 0.284 0.617 0.359
H 0.466 0.258 0.702
H 0.700 0.482 0.865
H 0.043 0.323 0.149
H 0.378 0.945 0.234
H 0.125 0.071 0.683
H 0.045 0.445 0.984
H 0.614 0.769 0.772
H 0.255 0.980 0.073
H 0.897 0.805 0.220
H 0.898 0.390 0.719
H 0.882 0.534 0.596
H 0.289 0.990 0.368
H 0.300 0.540 0.689
H 0.268 0.169 0.517
Ho has 10 to 17 H at 2.14–2.73 Å (uncounted ones from 2.61); Re has 7 to 9 H at 1.65–1.94 Å.
By those neighbours, the Ho polyhedra share corners, edges and faces with one another and form sheets; the Re polyhedra share corners and edges with one another and form chains. All the bonds between cations and anions together form a three-dimensional network.
Volume 7.49 Å³/atom. Energy +15.7 meV/atom above DFT's lowest, where the learned potential had +13.2 above its own lowest of these.
On the final k-mesh, 5×4×2, the largest force is 0.051 eV/Å.
The gap is 1.27 eV, and the smallest direct one 1.40 eV.
The valence top lies at k = (0.000, 0.500, 0.000) in the calculated cell's axes, and is 84% Re d, 4% Ho d, 4% Ho p and 4% H s. Its inverse masses along x, y and z are 0.13, 0.38 and 0.21 per electron mass.
The conduction bottom lies at k = (-0.200, 0.250, 0.000) in the calculated cell's axes, and is 69% Re d, 20% Ho d, 4% H s and 3% H p. Its inverse masses along x, y and z are 1.00, 0.49 and 0.28 per electron mass.
The relaxation and the bands in r²SCAN+rVV10 took 40.35 CPU core-hours.

S27, an ordered state, has 46 atoms in the cell that was calculated.
Its relaxation, from the learned potential's structure, with the volume in Å³/atom, the pressure in GPa, the largest force in eV/Å and the energy in meV/atom above the last step's:
7.302 +0.14 0.067 +0.32
7.449 -1.56 0.127 +1.11
7.324 -0.11 0.070 +0.20
7.378 -0.67 0.147 +0.38
7.337 -0.14 0.070 +0.08
7.351 -0.28 0.141 +0.10
7.340 -0.17 0.034 0.00
Relaxed:
P-1; a 6.547, b 6.627, c 8.317, α 90.0, β 69.4, γ 88.1
Ho 2i 0.164 0.997 0.690
Ho 2i 0.668 0.490 0.670
Re 2i 0.346 0.982 0.280
Re 2i 0.762 0.743 0.992
Re 2i 0.848 0.493 0.282
H 2i 0.555 0.115 0.573
H 2i 0.912 0.715 0.140
H 2i 0.838 0.972 0.031
H 2i 0.940 0.276 0.124
H 2i 0.363 0.360 0.598
H 2i 0.446 0.361 0.046
H 2i 0.447 0.851 0.757
H 2i 0.950 0.645 0.392
H 2i 0.353 0.662 0.623
H 2i 0.170 0.165 0.225
H 2i 0.860 0.516 0.856
H 2i 0.122 0.899 0.428
H 2i 0.750 0.833 0.569
H 2i 0.063 0.656 0.591
H 2i 0.219 0.821 0.193
H 2i 0.292 0.490 0.879
H 2i 0.600 0.933 0.947
H 2i 0.539 0.780 0.185
Ho has 15 H at 2.30–2.75 Å (uncounted ones from 2.81); Re has 8 or 9 H at 1.66–1.89 Å.
By those neighbours, the Ho polyhedra share corners, edges and faces with one another and form sheets; the Re polyhedra share corners and edges with one another and form chains. All the bonds between cations and anions together form a three-dimensional network.

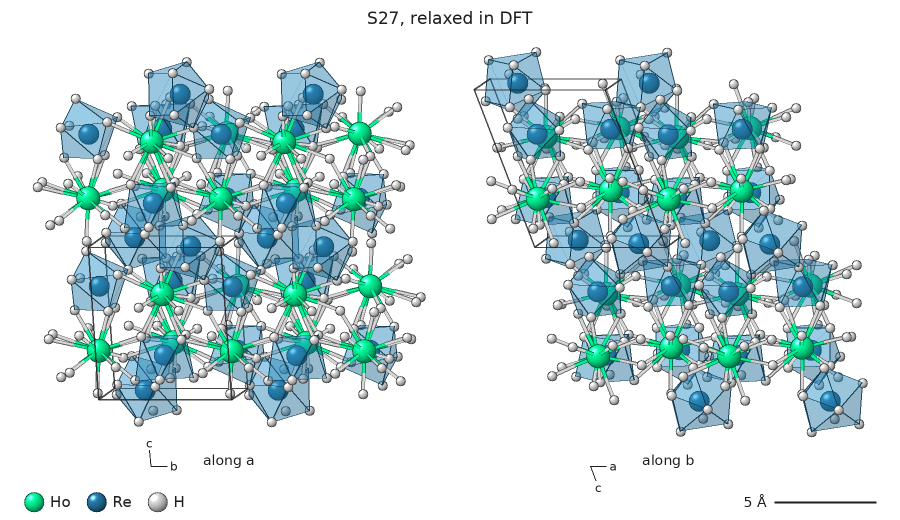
S27, relaxed in DFT, seen along a (left) and along b (right), with its conventional cell outlined. Polyhedra are drawn round Re.

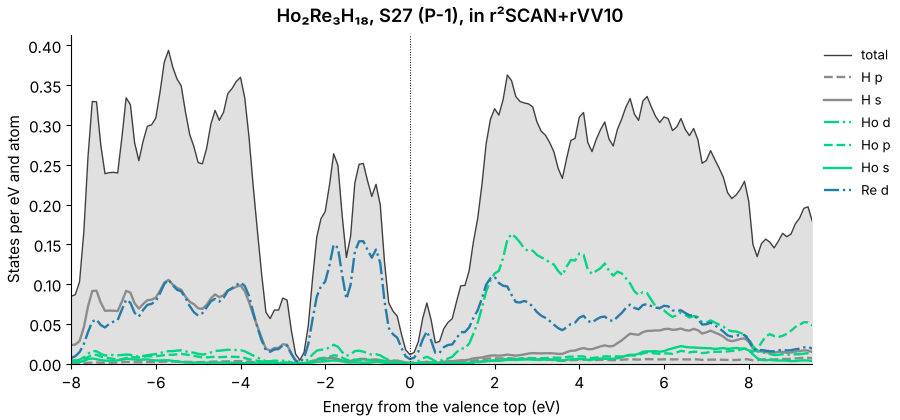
Density of states of S27, smeared by 0.1 eV. The gap on the k-mesh is 0.16 eV. The valence top has most weight on Re d, and the conduction bottom on Re d. No bands along a path were calculated for this cell of 46 atoms.

S3, an ordered state, has 46 atoms in the cell that was calculated.
Its relaxation, from the learned potential's structure, with the volume in Å³/atom, the pressure in GPa, the largest force in eV/Å and the energy in meV/atom above the last step's:
7.466 -0.18 0.031 +0.01
7.318 +1.55 0.074 +0.81
7.456 -0.07 0.084 +0.05
7.457 -0.08 0.051 +0.01
7.458 -0.11 0.045 +0.01
7.460 -0.10 0.028 0.00
Relaxed:
P1; a 4.693, b 8.580, c 9.241, α 73.5, β 87.5, γ 74.2
Ho 0.742 0.780 0.967
Ho 0.380 0.450 0.796
Ho 0.736 0.778 0.485
Ho 0.403 0.433 0.318
Re 0.901 0.392 0.072
Re 0.179 0.835 0.714
Re 0.524 0.115 0.577
Re 0.905 0.382 0.586
Re 0.194 0.822 0.220
Re 0.206 0.112 0.890
H 0.643 0.317 0.016
H 0.774 0.257 0.215
H 0.889 0.084 0.962
H 0.541 0.736 0.747
H 0.874 0.968 0.576
H 0.183 0.481 0.015
H 0.930 0.725 0.748
H 0.316 0.976 0.560
H 0.887 0.512 0.186
H 0.114 0.188 0.049
H 0.181 0.286 0.205
H 0.570 0.524 0.072
H 0.514 0.015 0.793
H 0.831 0.506 0.889
H 0.205 0.715 0.090
H 0.242 0.705 0.888
H 0.520 0.082 0.408
H 0.022 0.977 0.826
H 0.762 0.194 0.655
H 0.882 0.259 0.789
H 0.742 0.195 0.449
H 0.553 0.708 0.217
H 0.852 0.902 0.137
H 0.142 0.505 0.542
H 0.001 0.683 0.294
H 0.363 0.956 0.058
H 0.838 0.516 0.690
H 0.191 0.244 0.484
H 0.275 0.244 0.706
H 0.553 0.496 0.554
H 0.384 0.928 0.292
H 0.849 0.466 0.397
H 0.245 0.718 0.590
H 0.276 0.720 0.399
H 0.486 0.170 0.946
H 0.955 0.965 0.293
Ho has 12 or 15 H at 2.22–2.69 Å (uncounted ones from 2.75); Re has 7 or 8 H at 1.65–1.98 Å (uncounted ones from 1.99).
By those neighbours, the Ho polyhedra share edges and faces with one another and form sheets; the Re polyhedra share corners and edges with one another and form chains. All the bonds between cations and anions together form a three-dimensional network.

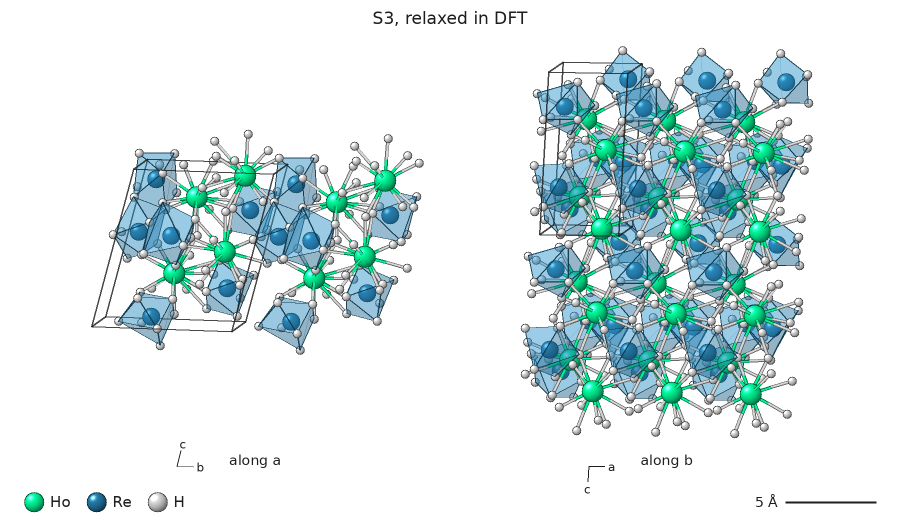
S3, relaxed in DFT, seen along a (left) and along b (right), with its conventional cell outlined. Polyhedra are drawn round Re.

Volume 7.46 Å³/atom. Energy +8.4 meV/atom above DFT's lowest, where the learned potential had +4.3 above its own lowest of these.
On the final k-mesh, 5×3×3, the largest force is 0.035 eV/Å.
The gap is 1.51 eV, and direct.
The valence top lies at k = (0.000, 0.333, 0.000) in the calculated cell's axes, and is 82% Re d, 6% Ho d and 6% Ho p. Its inverse masses along x, y and z are 0.21, 0.84 and 0.12 per electron mass.
The conduction bottom lies at k = (0.000, 0.333, 0.000) in the calculated cell's axes, and is 67% Re d, 19% Ho d, 5% H s and 4% H p. Its inverse masses along x, y and z are 0.27, 0.33 and 0.55 per electron mass.
The relaxation and the bands in r²SCAN+rVV10 took 29.65 CPU core-hours.
The density of states per eV and atom, smeared by 0.1 eV, against the energy in eV from the valence top. An orbital's share counts only what lies in the atoms' spheres. Energies with no states are left out. Columns: total, H s, Ho p, Ho d, Re d.
-8.0: 0.11 0.03 0.01 0.00 0.01
-7.8: 0.10 0.03 0.00 0.00 0.01
-7.6: 0.09 0.03 0.00 0.00 0.01
-7.4: 0.08 0.02 0.00 0.00 0.01
-7.2: 0.18 0.05 0.01 0.01 0.03
-7.0: 0.17 0.05 0.01 0.01 0.03
-6.8: 0.21 0.06 0.01 0.01 0.03
-6.6: 0.19 0.05 0.01 0.01 0.03
-6.4: 0.18 0.05 0.00 0.01 0.03
-6.2: 0.25 0.07 0.01 0.01 0.06
-6.0: 0.23 0.06 0.01 0.01 0.06
-5.8: 0.28 0.08 0.01 0.01 0.07
-5.6: 0.26 0.07 0.01 0.01 0.06
-5.4: 0.29 0.08 0.01 0.01 0.07
-5.2: 0.38 0.10 0.01 0.02 0.09
-5.0: 0.38 0.10 0.01 0.02 0.09
-4.8: 0.32 0.09 0.01 0.01 0.08
-4.6: 0.34 0.09 0.01 0.02 0.09
-4.4: 0.33 0.09 0.01 0.02 0.09
-4.2: 0.38 0.10 0.01 0.02 0.11
-4.0: 0.32 0.08 0.01 0.02 0.09
-3.8: 0.33 0.09 0.01 0.02 0.10
-3.6: 0.28 0.07 0.01 0.01 0.08
-3.4: 0.28 0.08 0.01 0.01 0.07
-3.2: 0.28 0.08 0.01 0.01 0.07
-3.0: 0.27 0.07 0.01 0.02 0.06
-2.8: 0.23 0.06 0.01 0.01 0.06
-2.6: 0.14 0.04 0.00 0.01 0.04
-2.4: 0.01 0.00 0.00 0.00 0.00
-2.2: 0.04 0.00 0.00 0.00 0.02
-2.0: 0.08 0.01 0.00 0.01 0.04
-1.8: 0.07 0.00 0.00 0.01 0.04
-1.6: 0.10 0.00 0.00 0.01 0.05
-1.4: 0.25 0.01 0.01 0.02 0.14
-1.2: 0.37 0.01 0.01 0.03 0.21
-1.0: 0.34 0.01 0.01 0.02 0.20
-0.8: 0.14 0.00 0.01 0.01 0.09
-0.6: 0.14 0.00 0.00 0.01 0.09
-0.4: 0.22 0.01 0.01 0.01 0.14
-0.2: 0.15 0.00 0.00 0.01 0.09
0.0: 0.06 0.00 0.00 0.00 0.04
1.4: 0.02 0.00 0.00 0.00 0.01
1.6: 0.18 0.01 0.00 0.03 0.09
1.8: 0.21 0.01 0.00 0.04 0.10
2.0: 0.19 0.01 0.00 0.04 0.09
2.2: 0.21 0.01 0.00 0.05 0.09
2.4: 0.23 0.01 0.00 0.07 0.09
2.6: 0.27 0.01 0.00 0.10 0.08
2.8: 0.34 0.01 0.01 0.14 0.09
3.0: 0.37 0.01 0.01 0.17 0.09
3.2: 0.36 0.01 0.01 0.16 0.08
3.4: 0.29 0.01 0.01 0.13 0.06
3.6: 0.26 0.01 0.01 0.12 0.05
3.8: 0.26 0.01 0.01 0.12 0.05
4.0: 0.26 0.01 0.01 0.12 0.05
4.2: 0.23 0.01 0.01 0.11 0.04
4.4: 0.26 0.02 0.01 0.12 0.05
4.6: 0.27 0.02 0.01 0.12 0.05
4.8: 0.31 0.02 0.01 0.13 0.06
5.0: 0.34 0.02 0.01 0.14 0.06
5.2: 0.29 0.02 0.01 0.11 0.06
5.4: 0.30 0.03 0.01 0.11 0.06
5.6: 0.32 0.03 0.01 0.12 0.06
5.8: 0.31 0.03 0.01 0.11 0.06
6.0: 0.29 0.03 0.01 0.10 0.06
6.2: 0.25 0.03 0.01 0.08 0.05
6.4: 0.26 0.03 0.01 0.07 0.05
6.6: 0.29 0.04 0.01 0.07 0.06
6.8: 0.28 0.04 0.01 0.06 0.06
7.0: 0.28 0.04 0.02 0.06 0.06
7.2: 0.29 0.04 0.02 0.05 0.06
7.4: 0.30 0.05 0.02 0.05 0.06
7.6: 0.25 0.04 0.02 0.04 0.05
7.8: 0.22 0.03 0.02 0.03 0.04
8.0: 0.23 0.03 0.02 0.03 0.05
8.2: 0.24 0.03 0.02 0.03 0.04
8.4: 0.27 0.04 0.02 0.03 0.05
8.6: 0.18 0.02 0.02 0.02 0.03
8.8: 0.18 0.02 0.02 0.02 0.03
9.0: 0.21 0.03 0.03 0.02 0.03
9.2: 0.15 0.02 0.02 0.01 0.02
9.4: 0.17 0.02 0.03 0.01 0.02
9.6: 0.15 0.02 0.03 0.01 0.02
9.8: 0.16 0.02 0.04 0.01 0.02
10.0: 0.21 0.02 0.05 0.02 0.02
10.2: 0.21 0.02 0.05 0.02 0.02

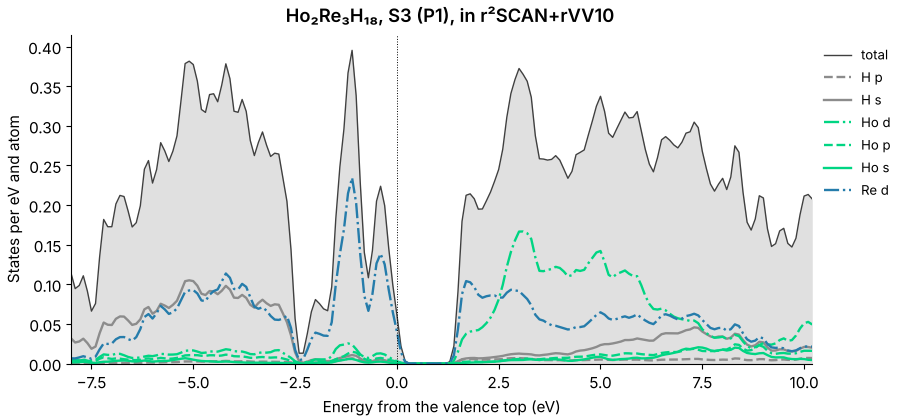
Density of states of S3, smeared by 0.1 eV. The gap on the k-mesh is 1.51 eV. The valence top has most weight on Re d, and the conduction bottom on Re d. No bands along a path were calculated for this cell of 46 atoms.

S4, an ordered state, has 46 atoms in the cell that was calculated.
Its relaxation, from the learned potential's structure, with the volume in Å³/atom, the pressure in GPa, the largest force in eV/Å and the energy in meV/atom above the last step's:
7.446 -0.29 0.046 +0.01
7.298 +1.51 0.073 +0.80
7.435 -0.05 0.059 +0.03
7.439 -0.08 0.016 0.00
Relaxed:
P1; a 4.728, b 8.417, c 9.230, α 74.6, β 88.2, γ 75.2
Ho 0.757 0.796 0.969
Ho 0.386 0.440 0.779
Ho 0.749 0.786 0.470
Ho 0.413 0.424 0.319
Re 0.894 0.391 0.065
Re 0.174 0.839 0.711
Re 0.524 0.117 0.584
Re 0.911 0.387 0.576
Re 0.209 0.826 0.222
Re 0.194 0.098 0.894
H 0.619 0.326 0.009
H 0.766 0.260 0.211
H 0.859 0.071 0.931
H 0.345 0.963 0.557
H 0.208 0.680 0.866
H 0.178 0.472 0.997
H 0.222 0.706 0.599
H 0.882 0.975 0.572
H 0.905 0.522 0.171
H 0.019 0.301 0.777
H 0.182 0.288 0.192
H 0.577 0.527 0.072
H 0.376 0.967 0.063
H 0.811 0.510 0.886
H 0.206 0.710 0.096
H 0.529 0.732 0.752
H 0.538 0.100 0.405
H 0.256 0.883 0.888
H 0.669 0.245 0.671
H 0.048 0.059 0.736
H 0.761 0.213 0.477
H 0.564 0.705 0.227
H 0.860 0.899 0.154
H 0.164 0.499 0.541
H 0.054 0.671 0.307
H 0.026 0.175 0.047
H 0.821 0.529 0.675
H 0.189 0.229 0.495
H 0.529 0.050 0.795
H 0.573 0.513 0.525
H 0.397 0.945 0.281
H 0.883 0.460 0.386
H 0.883 0.761 0.741
H 0.278 0.754 0.405
H 0.423 0.197 0.949
H 0.984 0.981 0.287
Ho has 11 to 14 H at 2.19–2.70 Å (uncounted ones from 2.65); Re has 7 or 8 H at 1.64–1.92 Å.
By those neighbours, the Ho polyhedra share corners and edges with one another and form a three-dimensional network; the Re polyhedra share corners and edges with one another and form chains. All the bonds between cations and anions together form a three-dimensional network.

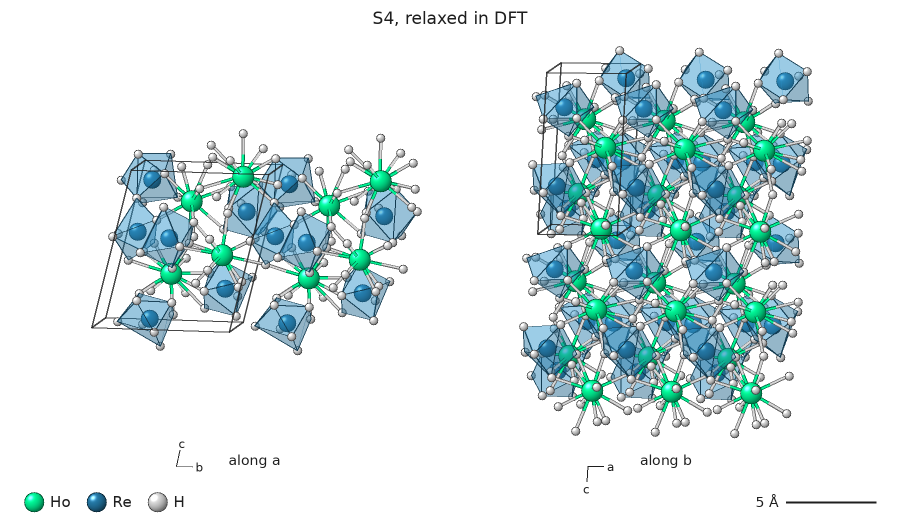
S4, relaxed in DFT, seen along a (left) and along b (right), with its conventional cell outlined. Polyhedra are drawn round Re.

Volume 7.44 Å³/atom. Energy +8.5 meV/atom above DFT's lowest, where the learned potential had +4.4 above its own lowest of these.
On the final k-mesh, 5×3×3, the largest force is 0.041 eV/Å.
The gap is 1.62 eV, and the smallest direct one 1.66 eV.
The valence top lies at k = (0.000, 0.333, 0.333) in the calculated cell's axes, and is 80% Re d, 7% Ho d, 4% Ho p and 3% H s. Its inverse masses along x, y and z are 0.17, 0.15 and 0.03 per electron mass.
The conduction bottom lies at k = (-0.400, 0.000, 0.333) in the calculated cell's axes, and is 69% Re d, 20% Ho d, 4% H s and 3% H p. Its inverse masses along x, y and z are 0.19, 0.42 and 0.20 per electron mass.
The relaxation and the bands in r²SCAN+rVV10 took 53.15 CPU core-hours.
The density of states per eV and atom, smeared by 0.1 eV, against the energy in eV from the valence top. An orbital's share counts only what lies in the atoms' spheres. Energies with no states are left out. Columns: total, H s, Ho d, Re d.
-8.0: 0.10 0.03 0.00 0.01
-7.8: 0.12 0.03 0.00 0.01
-7.6: 0.13 0.04 0.01 0.01
-7.4: 0.08 0.02 0.00 0.01
-7.2: 0.09 0.03 0.01 0.01
-7.0: 0.16 0.05 0.01 0.02
-6.8: 0.16 0.04 0.01 0.02
-6.6: 0.19 0.05 0.01 0.03
-6.4: 0.22 0.06 0.01 0.04
-6.2: 0.25 0.07 0.01 0.06
-6.0: 0.25 0.07 0.01 0.06
-5.8: 0.26 0.07 0.01 0.06
-5.6: 0.27 0.07 0.01 0.07
-5.4: 0.34 0.09 0.01 0.08
-5.2: 0.32 0.09 0.01 0.08
-5.0: 0.31 0.08 0.01 0.08
-4.8: 0.36 0.10 0.02 0.09
-4.6: 0.30 0.08 0.01 0.08
-4.4: 0.33 0.09 0.01 0.09
-4.2: 0.38 0.10 0.02 0.11
-4.0: 0.40 0.10 0.02 0.12
-3.8: 0.34 0.09 0.02 0.10
-3.6: 0.31 0.08 0.02 0.09
-3.4: 0.31 0.08 0.02 0.08
-3.2: 0.29 0.08 0.01 0.08
-3.0: 0.26 0.07 0.01 0.06
-2.8: 0.22 0.07 0.01 0.04
-2.6: 0.12 0.03 0.01 0.02
-2.4: 0.07 0.02 0.01 0.01
-2.2: 0.02 0.00 0.00 0.00
-1.8: 0.02 0.00 0.00 0.01
-1.6: 0.17 0.01 0.01 0.09
-1.4: 0.21 0.01 0.02 0.12
-1.2: 0.24 0.01 0.02 0.14
-1.0: 0.33 0.01 0.02 0.20
-0.8: 0.30 0.01 0.02 0.19
-0.6: 0.22 0.00 0.01 0.14
-0.4: 0.12 0.00 0.01 0.08
-0.2: 0.17 0.00 0.01 0.11
0.0: 0.15 0.00 0.01 0.09
0.2: 0.01 0.00 0.00 0.00
1.6: 0.09 0.00 0.01 0.04
1.8: 0.15 0.01 0.03 0.08
2.0: 0.21 0.01 0.05 0.09
2.2: 0.21 0.01 0.05 0.09
2.4: 0.25 0.01 0.07 0.10
2.6: 0.28 0.01 0.09 0.10
2.8: 0.32 0.01 0.12 0.10
3.0: 0.35 0.01 0.15 0.09
3.2: 0.34 0.01 0.15 0.09
3.4: 0.34 0.01 0.16 0.08
3.6: 0.28 0.01 0.13 0.06
3.8: 0.26 0.01 0.12 0.05
4.0: 0.27 0.01 0.13 0.05
4.2: 0.24 0.01 0.11 0.04
4.4: 0.24 0.01 0.11 0.04
4.6: 0.27 0.02 0.11 0.05
4.8: 0.31 0.02 0.13 0.06
5.0: 0.31 0.02 0.13 0.06
5.2: 0.28 0.02 0.11 0.05
5.4: 0.28 0.02 0.10 0.06
5.6: 0.31 0.03 0.12 0.06
5.8: 0.30 0.03 0.11 0.06
6.0: 0.30 0.03 0.09 0.06
6.2: 0.29 0.03 0.08 0.06
6.4: 0.26 0.03 0.07 0.05
6.6: 0.25 0.03 0.06 0.05
6.8: 0.26 0.03 0.06 0.05
7.0: 0.27 0.04 0.06 0.05
7.2: 0.26 0.04 0.06 0.05
7.4: 0.28 0.04 0.05 0.05
7.6: 0.30 0.04 0.05 0.06
7.8: 0.25 0.04 0.04 0.05
8.0: 0.22 0.03 0.04 0.04
8.2: 0.25 0.04 0.04 0.05
8.4: 0.25 0.04 0.04 0.04
8.6: 0.23 0.03 0.03 0.04
8.8: 0.23 0.03 0.03 0.04
9.0: 0.17 0.02 0.02 0.02
9.2: 0.15 0.02 0.02 0.02
9.4: 0.16 0.02 0.02 0.02
9.6: 0.14 0.01 0.01 0.02
9.8: 0.20 0.02 0.02 0.02
10.0: 0.20 0.02 0.02 0.02
10.2: 0.19 0.02 0.02 0.02

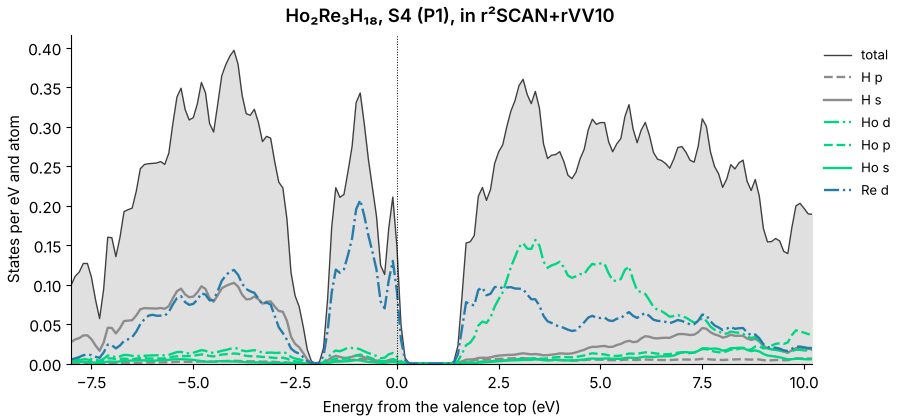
Density of states of S4, smeared by 0.1 eV. The gap on the k-mesh is 1.62 eV. The valence top has most weight on Re d, and the conduction bottom on Re d. No bands along a path were calculated for this cell of 46 atoms.

S411, an ordered state, has 46 atoms in the cell that was calculated.
Relaxed:
P1; a 4.535, b 8.583, c 9.455, α 107.8, β 90.2, γ 105.2
Ho 0.718 0.776 0.646
Ho 0.031 0.444 0.800
Ho 0.695 0.785 0.128
Ho 0.038 0.386 0.257
Re 0.512 0.388 0.537
Re 0.227 0.825 0.912
Re 0.897 0.109 0.915
Re 0.525 0.393 0.040
Re 0.239 0.841 0.414
Re 0.878 0.112 0.429
H 0.249 0.840 0.591
H 0.688 0.247 0.594
H 0.191 0.257 0.596
H 0.183 0.731 0.721
H 0.098 0.008 0.530
H 0.559 0.475 0.893
H 0.120 0.646 0.421
H 0.128 0.995 0.816
H 0.876 0.510 0.578
H 0.196 0.246 0.865
H 0.673 0.241 0.891
H 0.554 0.502 0.716
H 0.541 0.957 0.842
H 0.267 0.507 0.561
H 0.865 0.705 0.871
H 0.467 0.702 0.884
H 0.826 0.086 0.731
H 0.568 0.002 0.526
H 0.530 0.300 0.178
H 0.765 0.139 0.086
H 0.216 0.202 0.049
H 0.180 0.722 0.230
H 0.999 0.975 0.012
H 0.578 0.497 0.415
H 0.144 0.711 0.026
H 0.071 0.963 0.319
H 0.893 0.505 0.071
H 0.227 0.234 0.382
H 0.698 0.258 0.389
H 0.590 0.541 0.205
H 0.528 0.975 0.322
H 0.268 0.503 0.067
H 0.863 0.753 0.400
H 0.513 0.741 0.400
H 0.860 0.091 0.250
H 0.392 0.951 0.087
Ho has 12 to 17 H at 2.23–2.77 Å (uncounted ones from 2.77); Re has 7 to 9 H at 1.64–1.92 Å (uncounted ones from 1.98).
By those neighbours, the Ho polyhedra share corners, edges and faces with one another and form a three-dimensional network; the Re polyhedra share corners and edges with one another and form chains. All the bonds between cations and anions together form a three-dimensional network.
Volume 7.32 Å³/atom. Energy +19.0 meV/atom above DFT's lowest, where the learned potential had +15.3 above its own lowest of these.
On the final k-mesh, 5×3×3, the largest force is 0.054 eV/Å.
The gap is 0.29 eV, and the smallest direct one 0.65 eV.
The valence top lies at k = (0.000, 0.333, 0.000) in the calculated cell's axes, and is 72% Re d, 11% H s, 6% Ho d, 4% Ho p and 3% H p. Its inverse masses along x, y and z are 1.21, 0.52 and 1.06 per electron mass.
The conduction bottom lies at k = (-0.400, -0.333, 0.333) in the calculated cell's axes, and is 77% Re d, 11% Ho d, 4% H s and 4% H p. Its inverse masses along x, y and z are -0.04, 0.24 and 0.41 per electron mass.
The relaxation and the bands in r²SCAN+rVV10 took 51.12 CPU core-hours.

S5, an ordered state, has 46 atoms in the cell that was calculated.
Its relaxation, from the learned potential's structure, with the volume in Å³/atom, the pressure in GPa, the largest force in eV/Å and the energy in meV/atom above the last step's:
7.420 -0.15 0.020 -0.01
7.273 +1.48 0.098 +0.86
7.419 -0.13 0.034 0.00
Relaxed:
P1; a 4.711, b 8.474, c 9.238, α 74.1, β 88.8, γ 74.5
Ho 0.747 0.780 0.964
Ho 0.407 0.435 0.794
Ho 0.748 0.787 0.484
Ho 0.404 0.434 0.314
Re 0.898 0.386 0.073
Re 0.186 0.831 0.715
Re 0.511 0.116 0.587
Re 0.908 0.380 0.580
Re 0.199 0.822 0.218
Re 0.191 0.111 0.891
H 0.624 0.312 0.029
H 0.783 0.257 0.224
H 0.842 0.113 0.917
H 0.548 0.734 0.750
H 0.877 0.979 0.588
H 0.171 0.475 0.002
H 0.931 0.725 0.743
H 0.330 0.968 0.557
H 0.906 0.513 0.181
H 0.025 0.322 0.792
H 0.193 0.281 0.199
H 0.576 0.522 0.079
H 0.366 0.952 0.056
H 0.798 0.505 0.893
H 0.207 0.709 0.091
H 0.247 0.692 0.885
H 0.572 0.091 0.412
H 0.025 0.958 0.840
H 0.673 0.234 0.679
H 0.153 0.157 0.682
H 0.738 0.234 0.485
H 0.558 0.711 0.214
H 0.862 0.911 0.128
H 0.154 0.497 0.558
H 0.998 0.689 0.292
H 0.050 0.171 0.055
H 0.792 0.525 0.674
H 0.204 0.237 0.472
H 0.522 0.029 0.800
H 0.567 0.501 0.524
H 0.390 0.933 0.288
H 0.890 0.469 0.393
H 0.256 0.712 0.592
H 0.291 0.720 0.397
H 0.443 0.183 0.960
H 0.965 0.965 0.295
Ho has 11 to 15 H at 2.23–2.71 Å (uncounted ones from 2.71); Re has 7 or 8 H at 1.65–1.93 Å (uncounted ones from 2.03).
By those neighbours, the Ho polyhedra share corners, edges and faces with one another and form a three-dimensional network; the Re polyhedra share corners and edges with one another and form chains. All the bonds between cations and anions together form a three-dimensional network.

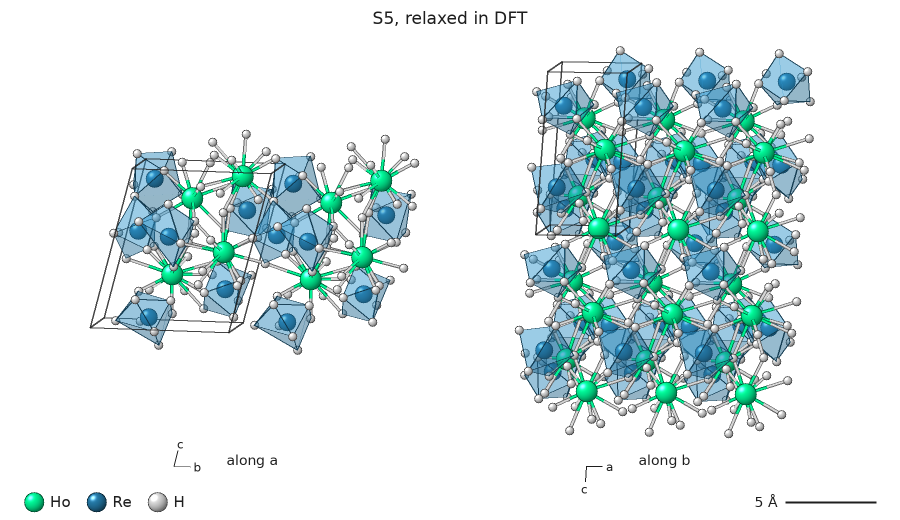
S5, relaxed in DFT, seen along a (left) and along b (right), with its conventional cell outlined. Polyhedra are drawn round Re.

Volume 7.42 Å³/atom. Energy +8.8 meV/atom above DFT's lowest, where the learned potential had +4.4 above its own lowest of these.
On the final k-mesh, 5×3×3, the largest force is 0.042 eV/Å.
The gap is 1.53 eV, and the smallest direct one 1.61 eV.
The valence top lies at k = (-0.400, 0.333, 0.000) in the calculated cell's axes, and is 81% Re d, 7% Ho d, 3% H s and 3% H p. Its inverse masses along x, y and z are 0.26, 0.40 and 0.19 per electron mass.
The conduction bottom lies at k = (-0.400, 0.000, 0.333) in the calculated cell's axes, and is 66% Re d, 21% Ho d, 6% H s and 3% H p. Its inverse masses along x, y and z are 0.10, 0.44 and 0.24 per electron mass.
The relaxation and the bands in r²SCAN+rVV10 took 41.7 CPU core-hours.
The density of states per eV and atom, smeared by 0.1 eV, against the energy in eV from the valence top. An orbital's share counts only what lies in the atoms' spheres. Energies with no states are left out. Columns: total, H s, Ho d, Re d.
-8.0: 0.11 0.03 0.00 0.01
-7.8: 0.09 0.03 0.00 0.01
-7.6: 0.12 0.03 0.01 0.01
-7.4: 0.09 0.02 0.01 0.01
-7.2: 0.18 0.05 0.01 0.03
-7.0: 0.13 0.04 0.01 0.02
-6.8: 0.21 0.06 0.01 0.03
-6.6: 0.20 0.06 0.01 0.04
-6.4: 0.18 0.05 0.01 0.04
-6.2: 0.23 0.06 0.01 0.05
-6.0: 0.27 0.07 0.01 0.06
-5.8: 0.28 0.08 0.01 0.07
-5.6: 0.30 0.08 0.01 0.07
-5.4: 0.33 0.09 0.01 0.08
-5.2: 0.32 0.09 0.01 0.08
-5.0: 0.35 0.10 0.02 0.09
-4.8: 0.37 0.10 0.02 0.09
-4.6: 0.33 0.09 0.01 0.09
-4.4: 0.34 0.09 0.02 0.10
-4.2: 0.36 0.10 0.02 0.11
-4.0: 0.28 0.07 0.01 0.08
-3.8: 0.32 0.08 0.02 0.10
-3.6: 0.34 0.09 0.02 0.09
-3.4: 0.28 0.08 0.01 0.08
-3.2: 0.28 0.08 0.02 0.07
-3.0: 0.25 0.07 0.02 0.05
-2.8: 0.21 0.06 0.01 0.05
-2.6: 0.11 0.03 0.01 0.03
-2.4: 0.04 0.01 0.00 0.01
-1.8: 0.07 0.00 0.01 0.04
-1.6: 0.15 0.01 0.01 0.08
-1.4: 0.20 0.01 0.02 0.11
-1.2: 0.33 0.01 0.02 0.19
-1.0: 0.36 0.01 0.02 0.22
-0.8: 0.26 0.01 0.01 0.16
-0.6: 0.16 0.00 0.01 0.10
-0.4: 0.13 0.00 0.01 0.09
-0.2: 0.17 0.00 0.01 0.11
0.0: 0.11 0.00 0.01 0.07
1.4: 0.01 0.00 0.00 0.01
1.6: 0.15 0.01 0.03 0.07
1.8: 0.18 0.01 0.04 0.09
2.0: 0.22 0.01 0.05 0.10
2.2: 0.22 0.01 0.05 0.09
2.4: 0.23 0.01 0.07 0.08
2.6: 0.31 0.01 0.11 0.10
2.8: 0.32 0.01 0.13 0.09
3.0: 0.34 0.01 0.15 0.09
3.2: 0.32 0.01 0.14 0.08
3.4: 0.30 0.01 0.14 0.06
3.6: 0.26 0.01 0.12 0.06
3.8: 0.29 0.01 0.13 0.06
4.0: 0.27 0.02 0.12 0.05
4.2: 0.30 0.02 0.13 0.06
4.4: 0.23 0.01 0.10 0.04
4.6: 0.25 0.02 0.11 0.05
4.8: 0.30 0.02 0.13 0.06
5.0: 0.31 0.02 0.13 0.06
5.2: 0.28 0.02 0.12 0.05
5.4: 0.30 0.03 0.12 0.06
5.6: 0.33 0.03 0.12 0.06
5.8: 0.28 0.03 0.10 0.05
6.0: 0.27 0.03 0.09 0.05
6.2: 0.24 0.03 0.07 0.05
6.4: 0.28 0.04 0.07 0.06
6.6: 0.30 0.04 0.07 0.06
6.8: 0.26 0.04 0.05 0.06
7.0: 0.29 0.04 0.06 0.06
7.2: 0.27 0.04 0.05 0.05
7.4: 0.27 0.04 0.05 0.06
7.6: 0.28 0.04 0.05 0.06
7.8: 0.24 0.03 0.04 0.04
8.0: 0.23 0.03 0.04 0.04
8.2: 0.25 0.04 0.04 0.05
8.4: 0.24 0.03 0.03 0.04
8.6: 0.17 0.02 0.02 0.03
8.8: 0.19 0.03 0.02 0.03
9.0: 0.19 0.02 0.02 0.03
9.2: 0.18 0.02 0.02 0.03
9.4: 0.13 0.01 0.01 0.02
9.6: 0.16 0.02 0.01 0.02
9.8: 0.19 0.02 0.02 0.02
10.0: 0.18 0.02 0.02 0.02

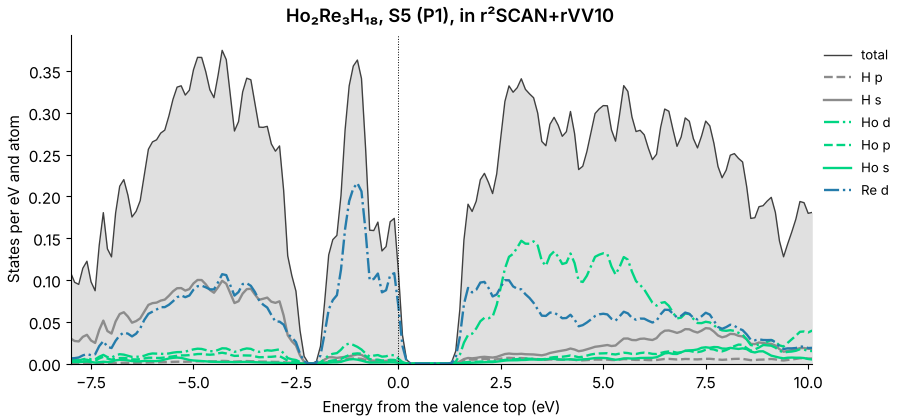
Density of states of S5, smeared by 0.1 eV. The gap on the k-mesh is 1.53 eV. The valence top has most weight on Re d, and the conduction bottom on Re d. No bands along a path were calculated for this cell of 46 atoms.

S6, an ordered state, has 46 atoms in the cell that was calculated.
Its relaxation, from the learned potential's structure, with the volume in Å³/atom, the pressure in GPa, the largest force in eV/Å and the energy in meV/atom above the last step's:
7.735 +0.17 0.436 +0.81
7.891 -1.24 0.461 +1.25
7.794 -0.34 0.354 +0.66
7.798 -0.20 0.193 +0.32
7.780 -0.01 0.208 +0.20
7.783 -0.08 0.098 +0.09
7.793 -0.23 0.157 +0.14
7.788 -0.09 0.057 +0.03
7.792 -0.15 0.077 +0.02
7.790 -0.12 0.053 +0.01
7.791 -0.11 0.036 0.00
Relaxed:
P1; a 6.258, b 6.271, c 9.779, α 80.6, β 80.1, γ 72.7
Ho 0.092 0.217 0.211
Ho 0.771 0.900 0.971
Ho 0.579 0.907 0.499
Ho 0.089 0.419 0.677
Re 0.316 0.678 0.091
Re 0.591 0.192 0.225
Re 0.754 0.390 0.461
Re 0.598 0.240 0.722
Re 0.804 0.395 0.957
Re 0.049 0.921 0.587
H 0.613 0.258 0.898
H 0.406 0.483 0.751
H 0.497 0.271 0.559
H 0.091 0.898 0.088
H 0.734 0.377 0.285
H 0.218 0.954 0.435
H 0.387 0.470 0.236
H 0.080 0.618 0.179
H 0.213 0.732 0.936
H 0.810 0.994 0.288
H 0.251 0.787 0.244
H 0.383 0.211 0.364
H 0.373 0.914 0.002
H 0.558 0.937 0.255
H 0.517 0.592 0.432
H 0.993 0.182 0.880
H 0.836 0.155 0.090
H 0.800 0.625 0.368
H 0.805 0.607 0.823
H 0.882 0.068 0.733
H 0.100 0.799 0.751
H 0.024 0.398 0.422
H 0.291 0.454 0.033
H 0.533 0.609 0.946
H 0.725 0.488 0.625
H 0.039 0.765 0.467
H 0.854 0.777 0.635
H 0.070 0.398 0.939
H 0.537 0.708 0.149
H 0.463 0.134 0.104
H 0.887 0.093 0.453
H 0.282 0.709 0.591
H 0.860 0.529 0.076
H 0.223 0.070 0.621
H 0.358 0.211 0.818
H 0.567 0.980 0.767
Ho has 12 or 13 H at 2.21–2.67 Å (uncounted ones from 2.71); Re has 7 to 9 H at 1.64–2.00 Å; Re–Re contacts of 2.69 Å.
By those neighbours, the Ho polyhedra share corners and edges with one another and form a three-dimensional network; the Re polyhedra share corners and edges with one another and form chains. All the bonds between cations and anions together form a three-dimensional network.

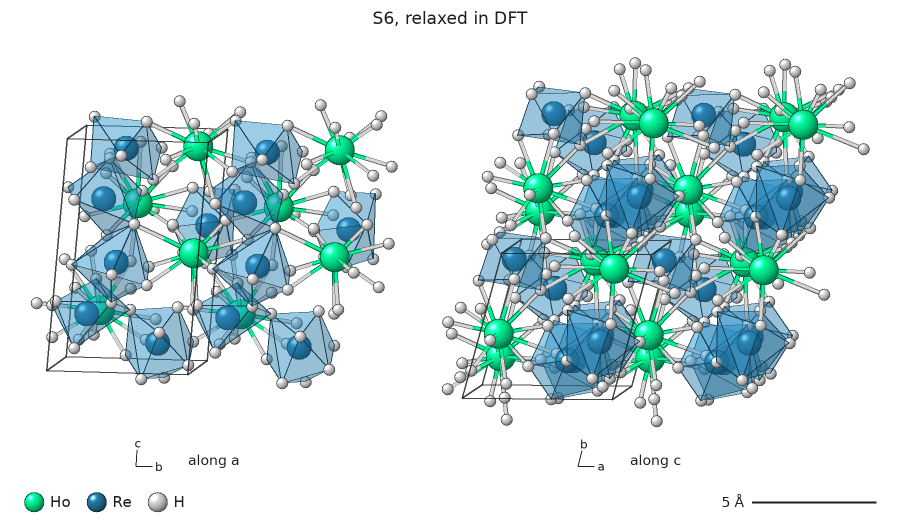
S6, relaxed in DFT, seen along a (left) and along c (right), with its conventional cell outlined. Polyhedra are drawn round Re.

Volume 7.79 Å³/atom. Energy +7.1 meV/atom above DFT's lowest, where the learned potential had +5.0 above its own lowest of these.
On the final k-mesh, 4×4×3, the largest force is 0.078 eV/Å.
The gap is 1.36 eV, and the smallest direct one 1.44 eV.
The valence top lies at k = (0.500, 0.500, 0.333) in the calculated cell's axes, and is 78% Re d, 11% Ho d, 3% Ho p and 3% Ho s. Its inverse masses along x, y and z are 0.38, 0.18 and 0.13 per electron mass.
The conduction bottom lies at k = (0.000, 0.000, 0.333) in the calculated cell's axes, and is 64% Re d, 25% Ho d and 3% H p. Its inverse masses along x, y and z are 0.49, 0.42 and 0.05 per electron mass.
The relaxation and the bands in r²SCAN+rVV10 took 1382 s on 60 CPU cores (AMD EPYC).
The density of states per eV and atom, smeared by 0.1 eV, against the energy in eV from the valence top. An orbital's share counts only what lies in the atoms' spheres. Energies with no states are left out. Columns: total, H s, Ho d, Re d.
-8.0: 0.10 0.03 0.00 0.00
-7.8: 0.11 0.03 0.00 0.01
-7.6: 0.11 0.03 0.00 0.01
-7.4: 0.08 0.02 0.00 0.01
-7.2: 0.10 0.03 0.01 0.02
-7.0: 0.17 0.05 0.01 0.03
-6.8: 0.16 0.04 0.01 0.03
-6.6: 0.25 0.07 0.01 0.05
-6.4: 0.28 0.08 0.01 0.05
-6.2: 0.21 0.06 0.01 0.04
-6.0: 0.27 0.07 0.01 0.06
-5.8: 0.29 0.08 0.01 0.06
-5.6: 0.31 0.08 0.01 0.07
-5.4: 0.33 0.09 0.01 0.08
-5.2: 0.34 0.09 0.01 0.09
-5.0: 0.28 0.08 0.01 0.07
-4.8: 0.29 0.08 0.01 0.07
-4.6: 0.30 0.08 0.01 0.08
-4.4: 0.29 0.08 0.01 0.07
-4.2: 0.35 0.09 0.02 0.09
-4.0: 0.40 0.10 0.02 0.11
-3.8: 0.40 0.10 0.02 0.12
-3.6: 0.40 0.10 0.02 0.13
-3.4: 0.30 0.08 0.01 0.10
-3.2: 0.35 0.09 0.01 0.10
-3.0: 0.26 0.07 0.01 0.07
-2.8: 0.24 0.07 0.01 0.05
-2.6: 0.07 0.02 0.00 0.01
-2.2: 0.01 0.00 0.00 0.00
-2.0: 0.12 0.00 0.01 0.06
-1.8: 0.22 0.01 0.01 0.12
-1.6: 0.27 0.01 0.01 0.15
-1.4: 0.26 0.01 0.02 0.14
-1.2: 0.20 0.01 0.01 0.11
-1.0: 0.10 0.00 0.01 0.05
-0.8: 0.07 0.00 0.01 0.04
-0.6: 0.17 0.00 0.02 0.09
-0.4: 0.21 0.00 0.02 0.12
-0.2: 0.23 0.01 0.02 0.13
0.0: 0.11 0.00 0.01 0.06
1.2: 0.01 0.00 0.00 0.00
1.4: 0.13 0.00 0.03 0.06
1.6: 0.07 0.00 0.01 0.04
1.8: 0.04 0.00 0.01 0.02
2.0: 0.19 0.01 0.05 0.07
2.2: 0.30 0.01 0.09 0.09
2.4: 0.30 0.01 0.10 0.09
2.6: 0.25 0.01 0.08 0.08
2.8: 0.30 0.01 0.10 0.10
3.0: 0.33 0.01 0.11 0.10
3.2: 0.32 0.01 0.12 0.09
3.4: 0.33 0.01 0.15 0.08
3.6: 0.35 0.01 0.16 0.08
3.8: 0.37 0.01 0.17 0.08
4.0: 0.32 0.01 0.14 0.07
4.2: 0.26 0.01 0.11 0.05
4.4: 0.27 0.02 0.11 0.05
4.6: 0.28 0.02 0.12 0.06
4.8: 0.27 0.02 0.11 0.05
5.0: 0.25 0.02 0.09 0.05
5.2: 0.26 0.02 0.09 0.05
5.4: 0.31 0.03 0.10 0.06
5.6: 0.28 0.03 0.08 0.06
5.8: 0.29 0.03 0.09 0.06
6.0: 0.29 0.03 0.08 0.06
6.2: 0.31 0.04 0.09 0.06
6.4: 0.32 0.04 0.09 0.06
6.6: 0.27 0.03 0.07 0.05
6.8: 0.25 0.03 0.07 0.05
7.0: 0.28 0.04 0.07 0.05
7.2: 0.25 0.03 0.06 0.05
7.4: 0.27 0.03 0.06 0.05
7.6: 0.26 0.03 0.05 0.05
7.8: 0.24 0.03 0.05 0.04
8.0: 0.23 0.03 0.04 0.04
8.2: 0.23 0.03 0.04 0.04
8.4: 0.21 0.03 0.04 0.04
8.6: 0.19 0.02 0.03 0.03
8.8: 0.18 0.02 0.03 0.03
9.0: 0.18 0.02 0.02 0.02
9.2: 0.18 0.02 0.02 0.02
9.4: 0.18 0.02 0.02 0.02
9.6: 0.20 0.02 0.02 0.02
9.8: 0.21 0.02 0.02 0.02
10.0: 0.22 0.02 0.02 0.02

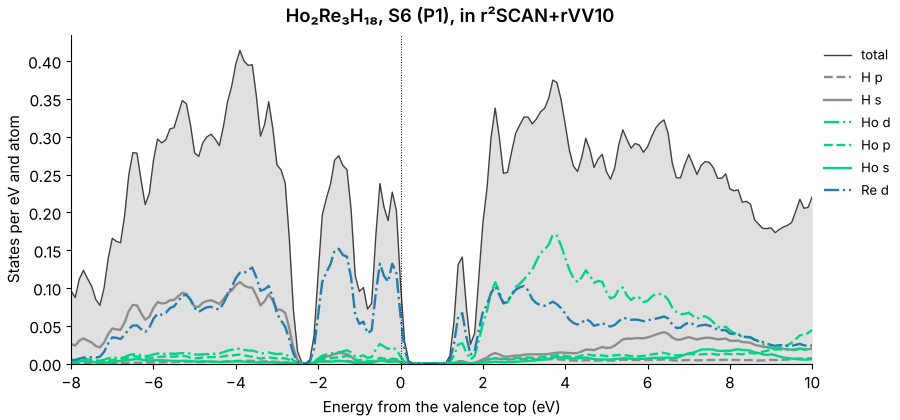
Density of states of S6, smeared by 0.1 eV. The gap on the k-mesh is 1.36 eV. The valence top has most weight on Re d, and the conduction bottom on Re d. No bands along a path were calculated for this cell of 46 atoms.

S678, an ordered state, has 46 atoms in the cell that was calculated.
Relaxed:
P1; a 6.377, b 7.651, c 7.744, α 79.6, β 79.1, γ 75.2
Ho 0.698 0.911 0.367
Ho 0.091 0.104 0.622
Ho 0.587 0.447 0.243
Ho 0.177 0.564 0.751
Re 0.715 0.133 0.999
Re 0.091 0.866 0.997
Re 0.229 0.809 0.379
Re 0.548 0.207 0.614
Re 0.072 0.528 0.209
Re 0.708 0.490 0.787
H 0.051 0.411 0.415
H 0.475 0.647 0.766
H 0.467 0.129 0.976
H 0.057 0.659 0.397
H 0.386 0.392 0.522
H 0.361 0.840 0.535
H 0.925 0.663 0.049
H 0.680 0.391 0.595
H 0.667 0.925 0.047
H 0.979 0.848 0.823
H 0.042 0.100 0.936
H 0.542 0.364 0.951
H 0.269 0.857 0.812
H 0.506 0.144 0.163
H 0.797 0.163 0.185
H 0.072 0.944 0.210
H 0.747 0.609 0.584
H 0.371 0.614 0.476
H 0.439 0.174 0.447
H 0.992 0.872 0.528
H 0.874 0.413 0.939
H 0.146 0.415 0.033
H 0.966 0.350 0.213
H 0.616 0.608 0.959
H 0.313 0.939 0.985
H 0.521 0.987 0.650
H 0.795 0.153 0.472
H 0.259 0.029 0.339
H 0.966 0.394 0.687
H 0.269 0.629 0.064
H 0.286 0.352 0.230
H 0.798 0.676 0.780
H 0.479 0.771 0.234
H 0.729 0.076 0.777
H 0.812 0.601 0.319
H 0.301 0.239 0.764
Ho has 10 to 14 H at 2.18–2.75 Å (uncounted ones from 2.66); Re has 6 to 8 H at 1.63–1.92 Å (uncounted ones from 2.01); Re–Re contacts of 2.72–2.82 Å.
By those neighbours, the Ho polyhedra share corners, edges and faces with one another and form sheets; the Re polyhedra share corners with one another and form isolated groups. All the bonds between cations and anions together form a three-dimensional network.
Volume 7.72 Å³/atom. Energy +23.2 meV/atom above DFT's lowest, where the learned potential had +18.6 above its own lowest of these.
On the final k-mesh, 4×3×3, the largest force is 0.049 eV/Å.
The gap is 0.74 eV, and the smallest direct one 0.78 eV.
The valence top lies at k = (0.500, 0.333, 0.333) in the calculated cell's axes, and is 77% Re d, 10% Ho d, 4% Ho p and 4% H s. Its inverse masses along x, y and z are 0.34, 0.22 and 0.38 per electron mass.
The conduction bottom lies at k = (-0.250, -0.333, 0.333) in the calculated cell's axes, and is 78% Re d, 10% Ho d and 3% H p. Its inverse masses along x, y and z are 0.32, 0.64 and 0.37 per electron mass.
The relaxation and the bands in r²SCAN+rVV10 took 49.87 CPU core-hours.

S7, an ordered state, has 46 atoms in the cell that was calculated.
Relaxed:
P1; a 4.709, b 8.589, c 9.200, α 74.3, β 88.3, γ 74.2
Ho 0.743 0.768 0.946
Ho 0.398 0.455 0.767
Ho 0.742 0.788 0.469
Ho 0.430 0.423 0.310
Re 0.909 0.387 0.056
Re 0.199 0.835 0.700
Re 0.542 0.115 0.574
Re 0.926 0.385 0.567
Re 0.194 0.817 0.205
Re 0.222 0.101 0.888
H 0.646 0.313 0.002
H 0.795 0.252 0.203
H 0.861 0.147 0.896
H 0.560 0.731 0.729
H 0.893 0.971 0.567
H 0.180 0.478 0.987
H 0.960 0.719 0.730
H 0.331 0.982 0.546
H 0.896 0.517 0.162
H 0.157 0.183 0.043
H 0.197 0.291 0.187
H 0.574 0.512 0.062
H 0.521 0.021 0.778
H 0.819 0.500 0.874
H 0.198 0.704 0.080
H 0.257 0.712 0.876
H 0.553 0.098 0.395
H 0.025 0.999 0.792
H 0.698 0.236 0.663
H 0.088 0.301 0.759
H 0.778 0.207 0.465
H 0.550 0.708 0.190
H 0.841 0.866 0.142
H 0.167 0.502 0.531
H 0.042 0.668 0.294
H 0.044 0.999 0.035
H 0.830 0.521 0.670
H 0.206 0.235 0.482
H 0.475 0.199 0.904
H 0.583 0.509 0.516
H 0.392 0.929 0.267
H 0.893 0.456 0.377
H 0.257 0.729 0.568
H 0.306 0.725 0.383
H 0.481 0.991 0.025
H 0.958 0.959 0.282
Ho has 12 to 15 H at 2.15–2.72 Å (uncounted ones from 2.61); Re has 7 or 8 H at 1.64–1.91 Å.
By those neighbours, the Ho polyhedra share corners, edges and faces with one another and form a three-dimensional network; the Re polyhedra share corners with one another and form chains. All the bonds between cations and anions together form a three-dimensional network.
Volume 7.49 Å³/atom. Energy +9.5 meV/atom above DFT's lowest, where the learned potential had +5.2 above its own lowest of these.
On the final k-mesh, 5×3×3, the largest force is 0.056 eV/Å.
The gap is 1.44 eV, and direct to within 0.005 eV.
The valence top lies at k = (0.000, -0.333, 0.333) in the calculated cell's axes, and is 80% Re d, 7% Ho d and 5% Ho p. Its inverse masses along x, y and z are 0.21, 0.48 and 0.03 per electron mass.
The conduction bottom lies at k = (0.000, 0.333, 0.000) in the calculated cell's axes, and is 64% Re d, 24% Ho d, 4% H p and 4% H s. Its inverse masses along x, y and z are 0.36, 0.16 and 0.62 per electron mass.
The relaxation and the bands in r²SCAN+rVV10 took 1994 s on 60 CPU cores (Intel(R) Xeon(R) Processor).

S70, an ordered state, has 46 atoms in the cell that was calculated.
Relaxed:
P1; a 4.535, b 4.762, c 15.601, α 85.5, β 89.6, γ 89.7
Ho 0.970 0.482 0.253
Ho 0.483 0.095 0.760
Ho 0.977 0.577 0.584
Ho 0.474 0.019 0.082
Re 0.981 0.564 0.781
Re 0.472 0.926 0.276
Re 0.997 0.038 0.423
Re 0.478 0.607 0.919
Re 0.975 0.489 0.056
Re 0.503 0.141 0.559
H 0.987 0.245 0.743
H 0.758 0.927 0.208
H 0.887 0.062 0.530
H 0.761 0.134 0.636
H 0.979 0.767 0.115
H 0.221 0.077 0.629
H 0.482 0.273 0.237
H 0.446 0.414 0.614
H 0.208 0.747 0.989
H 0.258 0.864 0.486
H 0.569 0.452 0.501
H 0.721 0.339 0.981
H 0.170 0.982 0.217
H 0.977 0.865 0.719
H 0.270 0.446 0.119
H 0.282 0.566 0.718
H 0.515 0.786 0.591
H 0.972 0.149 0.092
H 0.573 0.621 0.335
H 0.237 0.373 0.857
H 0.752 0.784 0.850
H 0.260 0.179 0.348
H 0.475 0.960 0.919
H 0.190 0.783 0.363
H 0.742 0.747 0.990
H 0.221 0.281 0.473
H 0.926 0.382 0.398
H 0.681 0.560 0.719
H 0.209 0.785 0.849
H 0.428 0.668 0.214
H 0.791 0.069 0.327
H 0.724 0.372 0.857
H 0.855 0.712 0.446
H 0.233 0.339 0.980
H 0.677 0.453 0.120
H 0.628 0.092 0.443
Ho has 14 or 15 H at 2.27–2.79 Å (uncounted ones from 2.77); Re has 8 or 9 H at 1.63–1.96 Å.
By those neighbours, the Ho polyhedra share corners, edges and faces with one another and form sheets; the Re polyhedra share corners and edges with one another and form chains. All the bonds between cations and anions together form a three-dimensional network.
Volume 7.30 Å³/atom. Energy +13.2 meV/atom above DFT's lowest, where the learned potential had +9.5 above its own lowest of these.
On the final k-mesh, 7×7×2, the largest force is 0.041 eV/Å.
It is a metal, with 0.079 states per eV and atom at the Fermi level, whose weight in the atoms' spheres is 82% Re d, 8% Ho d and 3% Ho p.
The relaxation and the bands in r²SCAN+rVV10 took 147.68 CPU core-hours.

S9, an ordered state, has 46 atoms in the cell that was calculated.
Its relaxation, from the learned potential's structure, with the volume in Å³/atom, the pressure in GPa, the largest force in eV/Å and the energy in meV/atom above the last step's:
7.686 +0.14 0.346 +0.99
7.840 -1.35 0.328 +1.25
7.714 -0.02 0.129 +0.42
7.756 -0.40 0.194 +0.41
7.739 -0.22 0.055 +0.12
7.724 -0.11 0.109 +0.11
7.729 -0.15 0.133 +0.03
7.738 -0.15 0.134 +0.03
7.737 -0.20 0.061 -0.02
7.729 -0.09 0.034 0.00
Relaxed:
P1; a 7.025, b 7.664, c 8.130, α 74.8, β 66.5, γ 62.9
Ho 0.569 0.808 0.689
Ho 0.328 0.399 0.760
Ho 0.566 0.393 0.203
Ho 0.172 0.026 0.265
Re 0.732 0.967 0.968
Re 0.996 0.163 0.937
Re 0.205 0.701 0.005
Re 0.801 0.422 0.466
Re 0.082 0.658 0.438
Re 0.288 0.189 0.508
H 0.555 0.018 0.855
H 0.868 0.891 0.769
H 0.518 0.194 0.991
H 0.772 0.251 0.395
H 0.306 0.423 0.479
H 0.024 0.195 0.519
H 0.099 0.290 0.725
H 0.168 0.705 0.578
H 0.905 0.898 0.472
H 0.752 0.469 0.674
H 0.124 0.517 0.031
H 0.247 0.715 0.781
H 0.216 0.156 0.983
H 0.439 0.496 0.946
H 0.476 0.127 0.616
H 0.945 0.621 0.659
H 0.704 0.268 0.626
H 0.892 0.099 0.803
H 0.700 0.564 0.299
H 0.001 0.377 0.263
H 0.527 0.578 0.539
H 0.740 0.751 0.949
H 0.224 0.927 0.886
H 0.902 0.764 0.085
H 0.202 0.549 0.223
H 0.945 0.381 0.991
H 0.766 0.352 0.906
H 0.871 0.109 0.161
H 0.313 0.949 0.538
H 0.335 0.219 0.284
H 0.319 0.703 0.345
H 0.558 0.073 0.386
H 0.429 0.717 0.024
H 0.038 0.808 0.235
H 0.543 0.891 0.147
H 0.826 0.660 0.424
Ho has 11 to 13 H at 2.20–2.69 Å (uncounted ones from 2.68); Re has 7 or 8 H at 1.62–1.93 Å; Re–Re contacts of 2.78 Å.
By those neighbours, the Ho polyhedra share corners and edges with one another and form a three-dimensional network; the Re polyhedra share corners and edges with one another and form chains. All the bonds between cations and anions together form a three-dimensional network.

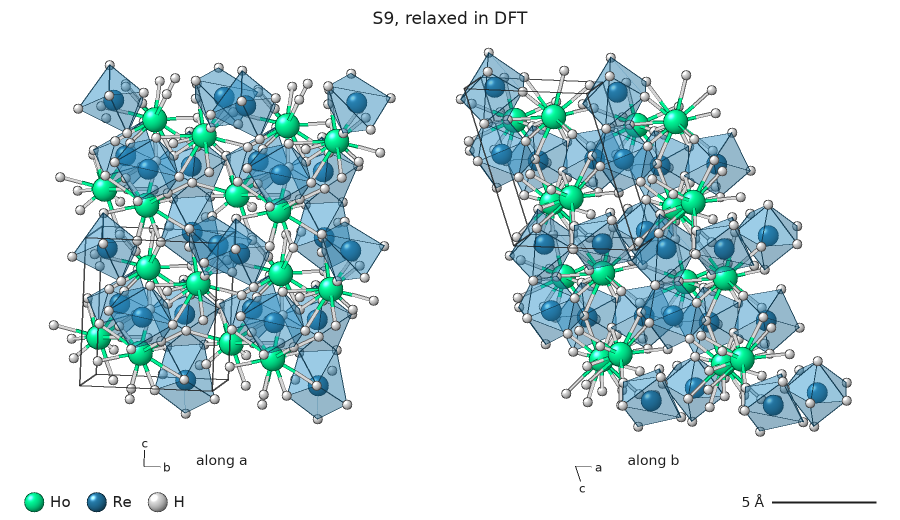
S9, relaxed in DFT, seen along a (left) and along b (right), with its conventional cell outlined. Polyhedra are drawn round Re.

Volume 7.73 Å³/atom. Energy +7.9 meV/atom above DFT's lowest, where the learned potential had +5.3 above its own lowest of these.
On the final k-mesh, 4×4×3, the largest force is 0.035 eV/Å.
The gap is 1.06 eV, and the smallest direct one 1.10 eV.
The valence top lies at k = (0.500, 0.000, 0.000) in the calculated cell's axes, and is 83% Re d, 6% Ho d and 4% H s. Its inverse masses along x, y and z are 0.63, 0.51 and 0.49 per electron mass.
The conduction bottom lies at k = (-0.250, 0.250, 0.333) in the calculated cell's axes, and is 71% Re d, 16% Ho d and 5% H s. Its inverse masses along x, y and z are 0.21, 0.13 and 0.48 per electron mass.
The relaxation and the bands in r²SCAN+rVV10 took 1110 s on 60 CPU cores (Intel(R) Xeon(R) Processor).
The density of states per eV and atom, smeared by 0.1 eV, against the energy in eV from the valence top. An orbital's share counts only what lies in the atoms' spheres. Energies with no states are left out. Columns: total, H s, Ho d, Re d.
-8.0: 0.10 0.03 0.00 0.01
-7.8: 0.16 0.04 0.01 0.01
-7.6: 0.14 0.04 0.01 0.01
-7.4: 0.07 0.02 0.00 0.01
-7.2: 0.01 0.00 0.00 0.00
-7.0: 0.09 0.03 0.00 0.02
-6.8: 0.23 0.06 0.01 0.05
-6.6: 0.26 0.07 0.01 0.05
-6.4: 0.32 0.09 0.02 0.07
-6.2: 0.31 0.09 0.01 0.07
-6.0: 0.28 0.08 0.01 0.06
-5.8: 0.25 0.07 0.01 0.05
-5.6: 0.25 0.07 0.01 0.06
-5.4: 0.24 0.06 0.01 0.06
-5.2: 0.25 0.07 0.01 0.06
-5.0: 0.32 0.09 0.02 0.08
-4.8: 0.36 0.10 0.02 0.09
-4.6: 0.39 0.10 0.02 0.10
-4.4: 0.46 0.12 0.03 0.12
-4.2: 0.44 0.12 0.02 0.12
-4.0: 0.39 0.10 0.02 0.11
-3.8: 0.33 0.09 0.02 0.09
-3.6: 0.36 0.10 0.02 0.10
-3.4: 0.31 0.08 0.01 0.09
-3.2: 0.30 0.08 0.01 0.09
-3.0: 0.18 0.05 0.01 0.05
-2.8: 0.14 0.04 0.01 0.04
-2.6: 0.05 0.01 0.00 0.01
-2.4: 0.05 0.00 0.00 0.02
-2.2: 0.15 0.01 0.00 0.08
-2.0: 0.08 0.00 0.00 0.04
-1.8: 0.15 0.01 0.01 0.08
-1.6: 0.19 0.01 0.01 0.10
-1.4: 0.18 0.01 0.02 0.10
-1.2: 0.12 0.00 0.01 0.07
-1.0: 0.19 0.00 0.02 0.11
-0.8: 0.27 0.01 0.02 0.16
-0.6: 0.27 0.01 0.02 0.16
-0.4: 0.11 0.00 0.00 0.07
-0.2: 0.13 0.00 0.01 0.09
0.0: 0.07 0.00 0.00 0.04
1.0: 0.07 0.00 0.01 0.03
1.2: 0.12 0.00 0.02 0.06
1.4: 0.03 0.00 0.00 0.01
1.6: 0.03 0.00 0.01 0.01
1.8: 0.18 0.01 0.05 0.06
2.0: 0.25 0.01 0.08 0.09
2.2: 0.28 0.01 0.09 0.10
2.4: 0.32 0.01 0.11 0.11
2.6: 0.30 0.01 0.11 0.09
2.8: 0.33 0.01 0.13 0.10
3.0: 0.34 0.01 0.13 0.10
3.2: 0.32 0.01 0.13 0.08
3.4: 0.28 0.01 0.12 0.07
3.6: 0.29 0.01 0.13 0.07
3.8: 0.30 0.01 0.14 0.06
4.0: 0.29 0.01 0.14 0.06
4.2: 0.30 0.01 0.13 0.06
4.4: 0.30 0.02 0.12 0.06
4.6: 0.29 0.02 0.11 0.06
4.8: 0.28 0.02 0.10 0.06
5.0: 0.23 0.02 0.08 0.05
5.2: 0.23 0.02 0.07 0.05
5.4: 0.21 0.02 0.06 0.04
5.6: 0.23 0.03 0.07 0.05
5.8: 0.24 0.03 0.07 0.05
6.0: 0.25 0.03 0.07 0.05
6.2: 0.27 0.03 0.07 0.06
6.4: 0.29 0.04 0.08 0.06
6.6: 0.33 0.05 0.09 0.06
6.8: 0.32 0.04 0.08 0.06
7.0: 0.28 0.04 0.07 0.05
7.2: 0.25 0.03 0.06 0.05
7.4: 0.24 0.03 0.05 0.04
7.6: 0.25 0.03 0.05 0.04
7.8: 0.25 0.03 0.05 0.04
8.0: 0.25 0.03 0.05 0.04
8.2: 0.26 0.03 0.05 0.04
8.4: 0.20 0.02 0.03 0.03
8.6: 0.23 0.03 0.03 0.03
8.8: 0.20 0.02 0.03 0.03
9.0: 0.16 0.02 0.02 0.02
9.2: 0.18 0.02 0.02 0.02
9.4: 0.21 0.02 0.02 0.02
9.6: 0.21 0.02 0.02 0.02
9.8: 0.24 0.02 0.02 0.03
10.0: 0.23 0.02 0.02 0.02

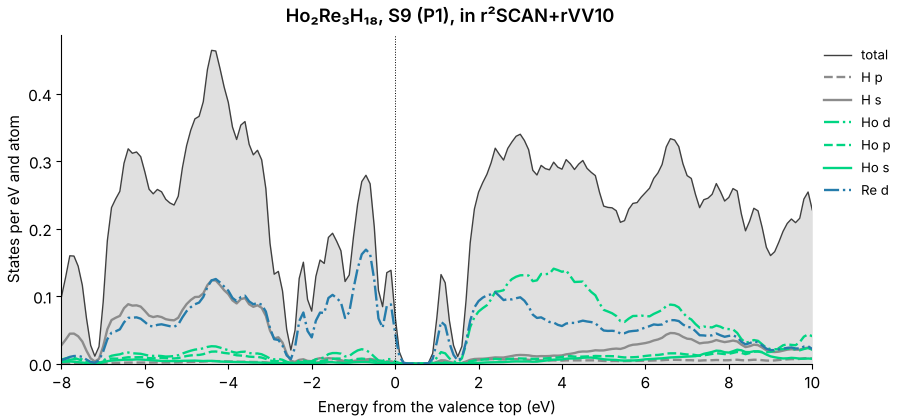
Density of states of S9, smeared by 0.1 eV. The gap on the k-mesh is 1.06 eV. The valence top has most weight on Re d, and the conduction bottom on Re d. No bands along a path were calculated for this cell of 46 atoms.
